# The electronic structure of Cs15Na3Nb2V2AsPO24, state by state (part 2 of 2)

The nominal charges in Cs15Na3Nb2V2AsPO24 are Cs +1, Na +1, Nb +5, V +5, As +5, P +5 and O -2. A search with a learned interatomic potential found its low states, of which a few were chosen to stand for the rest. The states were relaxed in DFT (VASP 6.6.1, r²SCAN+rVV10, PAW, a cutoff of 600 eV, no spin-orbit coupling and no U), keeping their symmetry. They were picked by the potential's energies, as the lowest states of the close polymorphs and of some unlike ones, with samples of the orderings, so some low states are left out. The relaxations used a coarser k-mesh than the final energies and bands. A structure is given by its space group, its conventional cell in Å and degrees, and one atom of each site, with its Wyckoff position and fractional coordinates. Wave vectors and meshes refer to the primitive cell that was calculated, which isn't always the one printed. An atom's neighbours are those within 1.2 times the distance of its nearest, with each distance scaled by the two atoms' covalent radii, and any within the sum of those radii.

F2-5, an ordering of polymorph F2, has 48 atoms in the cell that was calculated.
Its relaxation, from the learned potential's structure, with the volume in Å³/atom, the pressure in GPa, the largest force in eV/Å and the energy in meV/atom above the last step's:
21.024 +0.14 0.329 +0.33
21.447 -0.51 0.324 +1.26
21.024 +0.14 0.329 +0.33
21.447 -0.51 0.324 +1.26
21.016 +0.02 0.042 +0.09
21.012 -0.01 0.131 +0.18
21.023 +0.02 0.017 0.00
Relaxed:
P1; a 8.432, b 8.714, c 14.267, α 89.4, β 74.4, γ 88.4
Cs 0.495 0.725 0.542
Cs 0.331 0.230 0.861
Cs 0.670 0.267 0.158
Cs 0.488 0.247 0.514
Cs 0.334 0.764 0.832
Cs 0.377 0.542 0.332
Cs 0.705 0.452 0.725
Cs 0.953 0.544 0.970
Cs 0.006 0.269 0.459
Cs 0.168 0.739 0.159
Cs 0.985 0.750 0.495
Cs 0.159 0.277 0.156
Cs 0.771 0.990 0.328
Cs 0.110 0.017 0.672
Cs 0.558 0.943 0.017
Na 0.690 0.723 0.182
Na 0.821 0.800 0.808
Na 0.842 0.192 0.871
Nb 0.159 0.488 0.685
Nb 0.319 0.004 0.332
V 0.997 0.003 0.005
V 0.520 0.515 0.990
As 0.659 0.987 0.678
P 0.844 0.517 0.304
O 0.011 0.530 0.328
O 0.369 0.475 0.701
O 0.531 0.567 0.104
O 0.764 0.363 0.344
O 0.033 0.332 0.756
O 0.319 0.517 0.987
O 0.063 0.676 0.728
O 0.967 0.198 0.003
O 0.727 0.655 0.347
O 0.182 0.475 0.552
O 0.955 0.933 0.902
O 0.875 0.522 0.191
O 0.310 0.944 0.459
O 0.779 0.063 0.573
O 0.198 0.967 0.004
O 0.112 0.984 0.314
O 0.457 0.021 0.682
O 0.867 0.923 0.107
O 0.697 0.794 0.678
O 0.627 0.646 0.907
O 0.370 0.210 0.319
O 0.703 0.059 0.778
O 0.606 0.335 0.960
O 0.470 0.888 0.241
Cs has 5 to 9 O at 2.82–3.61 Å (uncounted ones from 3.44); Na has 5 O at 2.29–2.53 Å; Nb has 4 O at 1.85–1.86 Å; V has 4 O at 1.71–1.72 Å; As has 4 O at 1.70–1.71 Å; P has 4 O at 1.55–1.56 Å.
By those neighbours, the Cs polyhedra share corners, edges and faces with one another and form a three-dimensional network; the Na polyhedra share edges with one another and form isolated groups; no two Nb share an anion; no two V share an anion; no two As share an anion; no two P share an anion. All the bonds between cations and anions together form a three-dimensional network.

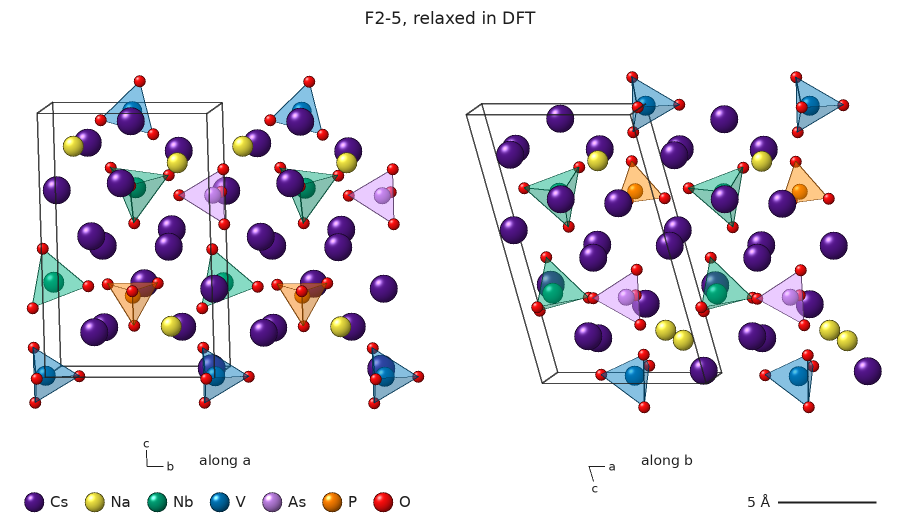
F2-5, relaxed in DFT, seen along a (left) and along b (right), with its conventional cell outlined. Polyhedra are drawn round Nb, V, As and P, and the bonds of Cs and Na are left out.

Volume 21.02 Å³/atom. Energy 0.0 meV/atom above DFT's lowest, where the learned potential had 0.0 above its own lowest of these.
On the final k-mesh, 3×3×2, the largest force is 0.018 eV/Å.
The gap is 4.14 eV, and direct to within 0.005 eV.
The valence top lies at k = (0.000, 0.000, 0.000) in the calculated cell's axes, and is 96% O p and 3% Cs p. Its inverse masses along x, y and z are 0.05, 0.40 and 0.01 per electron mass.
The conduction bottom lies at k = (0.000, 0.000, 0.500) in the calculated cell's axes, and is 77% V d, 15% O p and 4% Cs d. Its inverse masses along x, y and z are 0.43, 0.43 and 0.05 per electron mass.
The relaxation and the bands in r²SCAN+rVV10 took 213.08 CPU core-hours.
In our DFT code, on that code's own k-mesh, r²SCAN without rVV10 gives a gap of 4.16 eV and the hybrid with 34.3% exact exchange 7.19 eV. That share is 1/ε∞, with ε∞ = 2.91 from r²SCAN's linear response for this state. Adding the shift gives 7.17 eV.
The bands nearest the valence top, in eV from it:
Γ: -0.47 -0.44 -0.42 -0.40 -0.36 -0.16 -0.07 0.00 4.14 4.19 4.28 4.33 4.39 5.04 5.10 5.20
X: -0.48 -0.47 -0.44 -0.40 -0.36 -0.16 -0.07 0.00 4.14 4.21 4.28 4.39 4.46 4.94 5.09 5.20
Y: -0.47 -0.46 -0.44 -0.41 -0.38 -0.15 -0.09 -0.07 4.25 4.27 4.29 4.30 4.76 5.09 5.19 5.30
Z: -0.47 -0.47 -0.44 -0.44 -0.40 -0.17 -0.08 -0.01 4.26 4.28 4.29 4.34 4.78 5.12 5.17 5.25
R: -0.48 -0.46 -0.44 -0.41 -0.38 -0.17 -0.10 -0.08 4.29 4.30 4.32 4.35 4.84 4.97 5.26 5.32
T: -0.50 -0.46 -0.43 -0.42 -0.39 -0.17 -0.10 -0.08 4.29 4.30 4.32 4.35 4.82 5.00 5.24 5.40
U: -0.48 -0.47 -0.45 -0.43 -0.40 -0.17 -0.08 -0.01 4.26 4.28 4.29 4.34 4.78 5.04 5.22 5.25
V: -0.49 -0.46 -0.44 -0.41 -0.40 -0.15 -0.09 -0.07 4.25 4.27 4.29 4.30 4.79 5.05 5.19 5.32
0.2 of the way from Γ to X: -0.47 -0.44 -0.42 -0.41 -0.36 -0.16 -0.07 0.00 4.14 4.20 4.28 4.34 4.39 5.04 5.10 5.20
0.4 of the way from Γ to X: -0.47 -0.45 -0.42 -0.41 -0.36 -0.16 -0.07 0.00 4.14 4.20 4.28 4.37 4.39 5.02 5.10 5.19
0.6 of the way from Γ to X: -0.47 -0.46 -0.43 -0.40 -0.36 -0.16 -0.07 0.00 4.14 4.20 4.28 4.39 4.40 4.99 5.09 5.19
0.8 of the way from Γ to X: -0.47 -0.47 -0.43 -0.40 -0.36 -0.16 -0.07 0.00 4.14 4.21 4.28 4.39 4.44 4.95 5.09 5.19
0.2 of the way from Y to Γ: -0.47 -0.46 -0.44 -0.40 -0.39 -0.15 -0.09 -0.06 4.24 4.25 4.27 4.33 4.70 5.09 5.20 5.28
0.4 of the way from Y to Γ: -0.47 -0.45 -0.43 -0.40 -0.38 -0.15 -0.08 -0.05 4.21 4.23 4.28 4.36 4.57 5.08 5.18 5.26
0.6 of the way from Y to Γ: -0.47 -0.45 -0.43 -0.40 -0.37 -0.16 -0.08 -0.03 4.17 4.21 4.28 4.38 4.45 5.06 5.14 5.23
0.8 of the way from Y to Γ: -0.47 -0.44 -0.42 -0.40 -0.36 -0.16 -0.08 -0.01 4.15 4.20 4.28 4.36 4.39 5.05 5.11 5.21
0.2 of the way from Γ to Z: -0.47 -0.45 -0.42 -0.40 -0.36 -0.16 -0.07 0.00 4.15 4.20 4.28 4.37 4.39 5.04 5.11 5.20
0.4 of the way from Γ to Z: -0.48 -0.46 -0.43 -0.41 -0.37 -0.16 -0.08 0.00 4.18 4.22 4.29 4.38 4.47 5.05 5.13 5.23
0.6 of the way from Γ to Z: -0.48 -0.46 -0.44 -0.42 -0.39 -0.17 -0.08 -0.01 4.21 4.24 4.29 4.37 4.61 5.08 5.15 5.25
0.8 of the way from Γ to Z: -0.48 -0.46 -0.45 -0.43 -0.40 -0.17 -0.08 -0.01 4.25 4.26 4.30 4.35 4.73 5.11 5.17 5.25
0.2 of the way from R to Γ: -0.49 -0.46 -0.44 -0.41 -0.38 -0.17 -0.10 -0.07 4.28 4.29 4.31 4.36 4.83 5.01 5.26 5.33
0.4 of the way from R to Γ: -0.49 -0.46 -0.44 -0.40 -0.38 -0.17 -0.09 -0.06 4.24 4.26 4.30 4.37 4.75 5.07 5.24 5.31
0.6 of the way from R to Γ: -0.48 -0.45 -0.44 -0.40 -0.37 -0.16 -0.08 -0.03 4.19 4.23 4.29 4.38 4.57 5.08 5.18 5.26
0.8 of the way from R to Γ: -0.47 -0.44 -0.43 -0.40 -0.36 -0.16 -0.08 -0.01 4.16 4.21 4.28 4.38 4.40 5.05 5.12 5.21
0.2 of the way from Γ to T: -0.47 -0.45 -0.43 -0.40 -0.36 -0.16 -0.08 -0.01 4.16 4.21 4.28 4.38 4.40 5.05 5.12 5.22
0.4 of the way from Γ to T: -0.47 -0.45 -0.43 -0.40 -0.37 -0.16 -0.08 -0.03 4.19 4.23 4.29 4.38 4.57 5.08 5.19 5.28
0.6 of the way from Γ to T: -0.48 -0.45 -0.44 -0.41 -0.38 -0.17 -0.09 -0.06 4.24 4.26 4.30 4.37 4.74 5.09 5.27 5.32
0.8 of the way from Γ to T: -0.49 -0.46 -0.43 -0.42 -0.38 -0.17 -0.10 -0.07 4.28 4.29 4.31 4.36 4.81 5.03 5.25 5.37
0.2 of the way from U to Γ: -0.49 -0.46 -0.45 -0.42 -0.40 -0.17 -0.08 -0.01 4.25 4.25 4.30 4.35 4.73 5.04 5.17 5.26
0.4 of the way from U to Γ: -0.49 -0.46 -0.45 -0.41 -0.39 -0.17 -0.08 -0.01 4.21 4.24 4.29 4.37 4.61 5.06 5.11 5.24
0.6 of the way from U to Γ: -0.48 -0.45 -0.44 -0.41 -0.38 -0.16 -0.08 0.00 4.18 4.22 4.29 4.38 4.46 5.07 5.09 5.21
0.8 of the way from U to Γ: -0.48 -0.44 -0.42 -0.40 -0.36 -0.16 -0.07 0.00 4.15 4.20 4.28 4.36 4.39 5.05 5.10 5.20
0.2 of the way from Γ to V: -0.47 -0.44 -0.42 -0.41 -0.36 -0.16 -0.08 -0.01 4.15 4.20 4.28 4.37 4.39 5.04 5.11 5.20
0.4 of the way from Γ to V: -0.47 -0.46 -0.43 -0.41 -0.37 -0.15 -0.08 -0.03 4.17 4.21 4.28 4.38 4.48 5.03 5.15 5.22
0.6 of the way from Γ to V: -0.47 -0.46 -0.43 -0.41 -0.39 -0.15 -0.08 -0.05 4.21 4.23 4.28 4.36 4.63 5.02 5.18 5.27
0.8 of the way from Γ to V: -0.49 -0.46 -0.43 -0.41 -0.40 -0.15 -0.09 -0.06 4.24 4.25 4.28 4.33 4.75 5.03 5.19 5.30
The density of states per eV and atom, smeared by 0.1 eV, against the energy in eV from the valence top. An orbital's share counts only what lies in the atoms' spheres. Energies with no states are left out. Columns: total, O p, V d, As p, Nb s, Nb d, Cs p, Cs d.
-8.0: 0.38 0.03 0.00 0.00 0.00 0.00 0.22 0.00
-7.8: 0.85 0.02 0.00 0.00 0.00 0.00 0.63 0.00
-7.6: 1.30 0.03 0.00 0.00 0.00 0.00 1.01 0.00
-7.4: 1.31 0.03 0.00 0.00 0.00 0.00 1.05 0.00
-7.2: 0.94 0.02 0.00 0.00 0.00 0.00 0.76 0.00
-7.0: 1.16 0.02 0.00 0.00 0.00 0.00 0.96 0.00
-6.8: 1.15 0.02 0.00 0.00 0.00 0.00 0.97 0.00
-6.6: 1.28 0.03 0.00 0.00 0.00 0.00 1.08 0.00
-6.4: 1.03 0.02 0.00 0.00 0.00 0.00 0.88 0.00
-6.2: 0.18 0.01 0.00 0.00 0.00 0.00 0.13 0.00
-6.0: 0.14 0.03 0.00 0.00 0.00 0.00 0.06 0.00
-5.8: 0.01 0.00 0.00 0.00 0.00 0.00 0.00 0.00
-4.4: 0.03 0.01 0.00 0.00 0.00 0.00 0.00 0.00
-4.2: 0.38 0.20 0.00 0.01 0.00 0.00 0.02 0.00
-4.0: 0.50 0.25 0.00 0.06 0.00 0.00 0.03 0.00
-3.8: 0.30 0.15 0.00 0.06 0.00 0.00 0.02 0.00
-3.6: 0.05 0.02 0.00 0.01 0.00 0.00 0.00 0.00
-3.0: 0.25 0.13 0.04 0.00 0.00 0.01 0.01 0.00
-2.8: 1.20 0.62 0.17 0.00 0.00 0.08 0.03 0.00
-2.6: 1.59 0.81 0.16 0.00 0.00 0.14 0.06 0.01
-2.4: 1.02 0.51 0.08 0.00 0.00 0.09 0.05 0.01
-2.2: 0.30 0.17 0.01 0.00 0.00 0.01 0.01 0.00
-2.0: 0.50 0.31 0.00 0.00 0.00 0.00 0.01 0.00
-1.8: 0.51 0.32 0.00 0.00 0.04 0.00 0.01 0.00
-1.6: 0.90 0.57 0.00 0.00 0.04 0.00 0.03 0.01
-1.4: 1.26 0.80 0.00 0.00 0.01 0.00 0.05 0.01
-1.2: 0.85 0.55 0.00 0.00 0.00 0.00 0.03 0.01
-1.0: 0.86 0.55 0.00 0.00 0.00 0.01 0.03 0.01
-0.8: 1.05 0.70 0.00 0.00 0.00 0.00 0.03 0.01
-0.6: 1.33 0.93 0.00 0.00 0.00 0.00 0.03 0.01
-0.4: 1.04 0.75 0.00 0.00 0.00 0.00 0.02 0.01
-0.2: 0.36 0.26 0.00 0.00 0.00 0.00 0.01 0.00
0.0: 0.31 0.23 0.00 0.00 0.00 0.00 0.01 0.00
0.2: 0.01 0.01 0.00 0.00 0.00 0.00 0.00 0.00
4.0: 0.03 0.00 0.02 0.00 0.00 0.00 0.00 0.00
4.2: 0.45 0.07 0.29 0.00 0.00 0.00 0.00 0.01
4.4: 0.37 0.06 0.23 0.00 0.00 0.00 0.00 0.01
4.6: 0.09 0.01 0.01 0.00 0.00 0.00 0.00 0.01
4.8: 0.11 0.01 0.00 0.00 0.00 0.00 0.01 0.01
5.0: 0.20 0.02 0.03 0.00 0.00 0.01 0.00 0.03
5.2: 0.43 0.05 0.06 0.00 0.00 0.04 0.01 0.05
5.4: 0.85 0.11 0.15 0.00 0.00 0.12 0.01 0.09
5.6: 1.04 0.15 0.18 0.00 0.00 0.16 0.01 0.10
5.8: 0.81 0.11 0.10 0.00 0.00 0.09 0.01 0.11
6.0: 0.62 0.07 0.04 0.00 0.00 0.05 0.01 0.11
6.2: 0.67 0.06 0.03 0.00 0.00 0.04 0.01 0.15
6.4: 0.66 0.06 0.02 0.00 0.00 0.03 0.01 0.16
6.6: 0.70 0.05 0.02 0.00 0.00 0.03 0.02 0.18
6.8: 0.75 0.06 0.02 0.00 0.00 0.04 0.02 0.20
7.0: 0.73 0.05 0.01 0.00 0.00 0.04 0.02 0.19
7.2: 0.79 0.06 0.01 0.00 0.00 0.04 0.02 0.22
7.4: 0.77 0.06 0.01 0.00 0.00 0.04 0.02 0.22
7.6: 0.71 0.05 0.01 0.00 0.00 0.04 0.02 0.20
7.8: 0.67 0.05 0.01 0.00 0.00 0.04 0.02 0.19
8.0: 0.65 0.05 0.01 0.00 0.00 0.03 0.02 0.19
8.2: 0.68 0.05 0.01 0.00 0.00 0.02 0.03 0.21
8.4: 0.68 0.05 0.00 0.00 0.00 0.02 0.03 0.21
8.6: 0.64 0.05 0.00 0.00 0.00 0.02 0.02 0.20
8.8: 0.65 0.05 0.00 0.00 0.00 0.01 0.02 0.21
9.0: 0.64 0.05 0.00 0.00 0.00 0.01 0.02 0.22
9.2: 0.69 0.05 0.00 0.01 0.00 0.01 0.02 0.24
9.4: 0.68 0.05 0.00 0.01 0.00 0.01 0.02 0.24
9.6: 0.65 0.05 0.00 0.01 0.00 0.01 0.02 0.24
9.8: 0.71 0.05 0.00 0.01 0.00 0.01 0.02 0.27
10.0: 0.68 0.05 0.00 0.01 0.00 0.01 0.02 0.26
10.2: 0.62 0.04 0.00 0.01 0.00 0.01 0.02 0.24
10.4: 0.59 0.04 0.00 0.01 0.00 0.01 0.02 0.22
10.6: 0.53 0.04 0.00 0.01 0.00 0.01 0.01 0.20

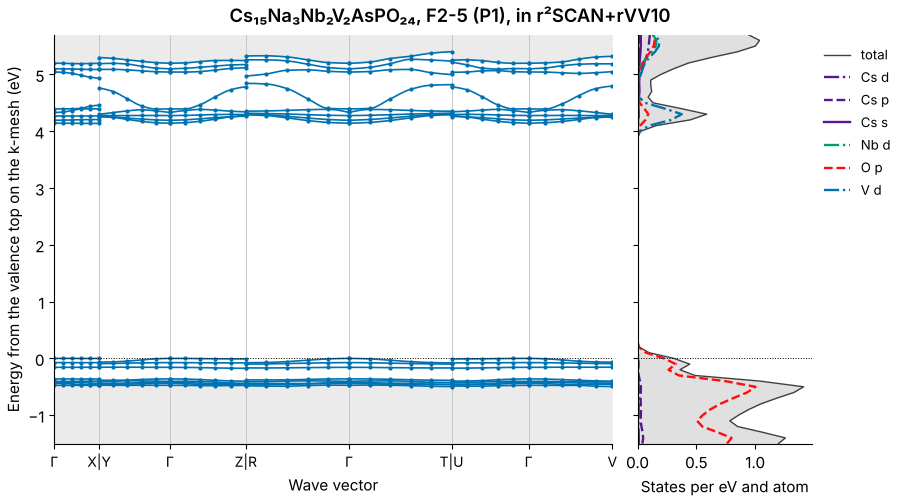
Bands and density of states of F2-5, in its cell of 48 atoms. The gap is 4.14 eV and direct to within 0.005 eV. The valence top lies at Γ with most weight on O p, and the conduction bottom at k = (0.00, 0.00, 0.50) in the calculated cell's axes with most on V d. Dots are calculated levels and lines join them in order of energy; only 16 bands round the valence top were kept, and any others lie in the grey areas.

F2-90, an ordering of polymorph F2, has 48 atoms in the cell that was calculated.
Its relaxation, from the learned potential's structure, with the volume in Å³/atom, the pressure in GPa, the largest force in eV/Å and the energy in meV/atom above the last step's:
21.135 +0.16 0.311 +0.56
21.560 -0.50 0.309 +1.45
21.136 0.00 0.090 +0.22
21.115 +0.02 0.100 +0.23
21.125 +0.03 0.051 +0.13
21.108 +0.02 0.060 +0.12
21.111 +0.01 0.057 +0.07
21.108 +0.02 0.065 +0.06
21.104 +0.01 0.061 +0.03
21.096 -0.02 0.117 +0.04
21.091 +0.02 0.040 0.00
Relaxed:
P1; a 8.453, b 8.629, c 14.503, α 90.1, β 106.8, γ 90.9
Cs 0.478 0.261 0.455
Cs 0.334 0.757 0.152
Cs 0.654 0.745 0.831
Cs 0.494 0.749 0.496
Cs 0.350 0.243 0.180
Cs 0.377 0.453 0.667
Cs 0.725 0.535 0.313
Cs 0.963 0.452 0.039
Cs 0.021 0.756 0.538
Cs 0.154 0.252 0.836
Cs 0.007 0.254 0.499
Cs 0.161 0.746 0.829
Cs 0.774 0.041 0.666
Cs 0.114 0.961 0.326
Cs 0.547 0.044 0.996
Na 0.650 0.248 0.826
Na 0.840 0.217 0.201
Na 0.829 0.787 0.142
Nb 0.994 0.988 0.004
Nb 0.513 0.493 0.008
V 0.834 0.506 0.655
V 0.162 0.508 0.316
As 0.664 0.000 0.338
P 0.325 0.000 0.677
O 0.042 0.475 0.681
O 0.358 0.524 0.306
O 0.520 0.433 0.887
O 0.808 0.696 0.681
O 0.036 0.636 0.238
O 0.297 0.478 0.012
O 0.091 0.320 0.288
O 0.966 0.776 0.991
O 0.746 0.477 0.533
O 0.172 0.544 0.434
O 0.943 0.040 0.117
O 0.746 0.383 0.720
O 0.352 0.080 0.586
O 0.761 0.971 0.457
O 0.209 0.037 0.009
O 0.144 0.024 0.678
O 0.457 0.974 0.321
O 0.852 0.085 0.899
O 0.703 0.187 0.313
O 0.642 0.363 0.100
O 0.357 0.824 0.673
O 0.732 0.878 0.265
O 0.588 0.697 0.033
O 0.446 0.072 0.770
Cs has 4 to 8 O at 2.88–3.56 Å (uncounted ones from 3.49); Na has 4 or 5 O at 2.24–2.76 Å; Nb has 4 O at 1.84–1.87 Å; V has 4 O at 1.71–1.73 Å; As has 4 O at 1.70 Å; P has 4 O at 1.55–1.56 Å.
By those neighbours, the Cs polyhedra share corners, edges and faces with one another and form a three-dimensional network; the Na polyhedra share corners with one another and form isolated groups; no two Nb share an anion; no two V share an anion; no two As share an anion; no two P share an anion. All the bonds between cations and anions together form a three-dimensional network.

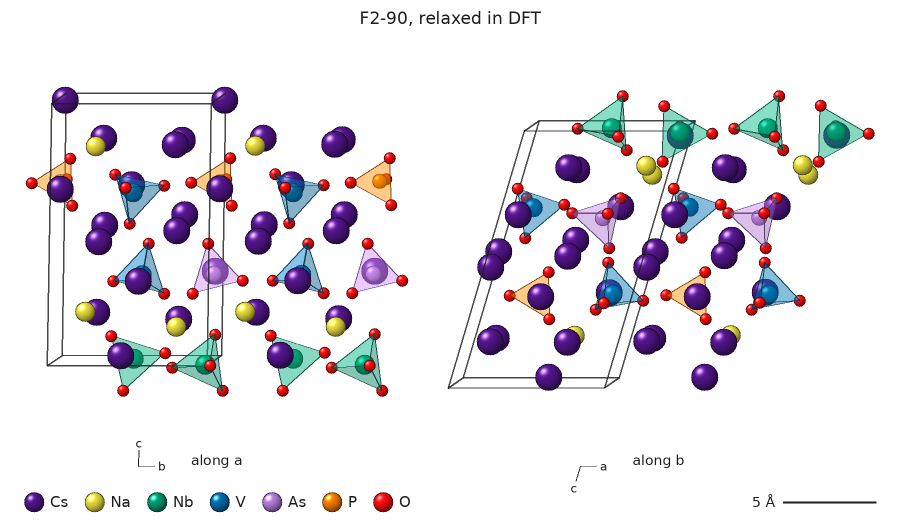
F2-90, relaxed in DFT, seen along a (left) and along b (right), with its conventional cell outlined. Polyhedra are drawn round Nb, V, As and P, and the bonds of Cs and Na are left out.

Volume 21.09 Å³/atom. Energy +4.5 meV/atom above DFT's lowest, where the learned potential had +4.0 above its own lowest of these.
On the final k-mesh, 3×3×2, the largest force is 0.039 eV/Å.
The gap is 4.10 eV, and direct.
The valence top lies at k = (0.000, 0.000, 0.500) in the calculated cell's axes, and is 96% O p. Its inverse masses along x, y and z are 0.06, 0.05 and 0.00 per electron mass.
The conduction bottom lies at k = (0.000, 0.000, 0.500) in the calculated cell's axes, and is 77% V d, 16% O p and 4% Cs d. Its inverse masses along x, y and z are 0.28, 0.28 and 0.01 per electron mass.
The relaxation and the bands in r²SCAN+rVV10 took 103.02 CPU core-hours.
In our DFT code, on that code's own k-mesh, r²SCAN without rVV10 gives a gap of 4.11 eV and the hybrid with 34.3% exact exchange 7.19 eV. That share is 1/ε∞, with ε∞ = 2.91 from r²SCAN's linear response for F2-5. Adding the shift gives 7.18 eV.
The density of states per eV and atom, smeared by 0.1 eV, against the energy in eV from the valence top. An orbital's share counts only what lies in the atoms' spheres. Energies with no states are left out. Columns: total, O p, V d, As p, Nb s, Nb d, Cs p, Cs d.
-8.0: 0.66 0.02 0.00 0.00 0.00 0.00 0.49 0.00
-7.8: 1.23 0.03 0.00 0.00 0.00 0.00 0.94 0.00
-7.6: 1.25 0.03 0.00 0.00 0.00 0.00 0.99 0.00
-7.4: 0.91 0.02 0.00 0.00 0.00 0.00 0.73 0.00
-7.2: 0.85 0.02 0.00 0.00 0.00 0.00 0.68 0.00
-7.0: 1.28 0.03 0.00 0.00 0.00 0.00 1.06 0.00
-6.8: 1.57 0.03 0.00 0.00 0.00 0.00 1.34 0.00
-6.6: 1.32 0.02 0.00 0.00 0.00 0.00 1.14 0.00
-6.4: 0.22 0.00 0.00 0.00 0.00 0.00 0.19 0.00
-6.2: 0.11 0.03 0.00 0.00 0.00 0.00 0.04 0.00
-6.0: 0.10 0.03 0.00 0.00 0.00 0.00 0.03 0.00
-4.4: 0.01 0.01 0.00 0.00 0.00 0.00 0.00 0.00
-4.2: 0.40 0.21 0.00 0.04 0.00 0.00 0.02 0.00
-4.0: 0.67 0.34 0.00 0.07 0.00 0.00 0.04 0.00
-3.8: 0.17 0.08 0.00 0.03 0.00 0.00 0.01 0.00
-3.2: 0.14 0.07 0.00 0.00 0.00 0.02 0.00 0.00
-3.0: 0.93 0.49 0.06 0.00 0.00 0.11 0.02 0.00
-2.8: 1.55 0.80 0.20 0.00 0.00 0.12 0.05 0.01
-2.6: 1.29 0.64 0.16 0.00 0.00 0.08 0.06 0.01
-2.4: 0.25 0.12 0.03 0.00 0.00 0.01 0.01 0.00
-2.2: 0.23 0.15 0.00 0.00 0.01 0.00 0.01 0.00
-2.0: 0.64 0.40 0.00 0.00 0.06 0.00 0.02 0.00
-1.8: 0.60 0.37 0.00 0.00 0.03 0.00 0.02 0.00
-1.6: 0.99 0.62 0.00 0.00 0.00 0.00 0.03 0.01
-1.4: 1.47 0.94 0.00 0.00 0.00 0.00 0.06 0.01
-1.2: 1.16 0.75 0.00 0.00 0.00 0.01 0.04 0.01
-1.0: 0.96 0.64 0.00 0.00 0.00 0.00 0.03 0.01
-0.8: 0.82 0.57 0.00 0.00 0.00 0.00 0.02 0.01
-0.6: 1.18 0.84 0.00 0.00 0.00 0.00 0.02 0.01
-0.4: 0.48 0.34 0.00 0.00 0.00 0.00 0.01 0.00
-0.2: 0.13 0.09 0.00 0.00 0.00 0.00 0.00 0.00
0.0: 0.47 0.34 0.00 0.00 0.00 0.00 0.01 0.00
0.2: 0.04 0.03 0.00 0.00 0.00 0.00 0.00 0.00
4.0: 0.13 0.02 0.08 0.00 0.00 0.00 0.00 0.00
4.2: 0.61 0.09 0.39 0.00 0.00 0.00 0.00 0.01
4.4: 0.11 0.02 0.07 0.00 0.00 0.00 0.00 0.00
4.6: 0.04 0.00 0.00 0.00 0.00 0.00 0.00 0.00
4.8: 0.14 0.01 0.01 0.00 0.00 0.01 0.00 0.01
5.0: 0.43 0.04 0.05 0.00 0.00 0.05 0.01 0.06
5.2: 0.75 0.09 0.11 0.00 0.00 0.11 0.01 0.08
5.4: 0.99 0.14 0.18 0.00 0.00 0.17 0.01 0.09
5.6: 0.72 0.10 0.13 0.00 0.00 0.08 0.01 0.08
5.8: 0.58 0.06 0.05 0.00 0.00 0.04 0.01 0.10
6.0: 0.72 0.07 0.03 0.00 0.00 0.04 0.02 0.15

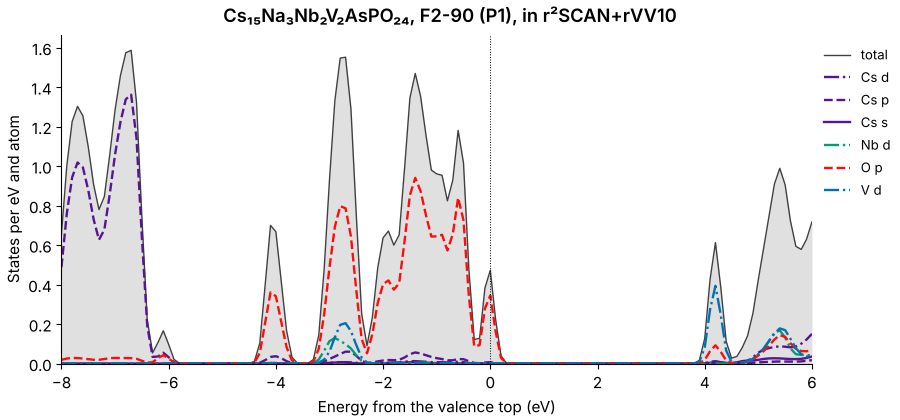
Density of states of F2-90, smeared by 0.1 eV. The gap on the k-mesh is 4.10 eV. The valence top has most weight on O p, and the conduction bottom on V d. No bands along a path were calculated for this cell of 48 atoms.

F3-1, one ordering of polymorph F3, has 48 atoms in the cell that was calculated.
Relaxed:
P1; a 8.875, b 10.630, c 12.339, α 104.1, β 90.0, γ 114.4
Cs 0.116 0.232 0.149
Cs 0.443 0.893 0.309
Cs 0.674 0.869 0.060
Cs 0.032 0.580 0.206
Cs 0.257 0.551 0.482
Cs 0.444 0.898 0.833
Cs 0.698 0.524 0.986
Cs 0.077 0.541 0.782
Cs 0.302 0.210 0.837
Cs 0.578 0.233 0.162
Cs 0.772 0.560 0.487
Cs 0.350 0.217 0.443
Cs 0.684 0.921 0.576
Cs 0.907 0.825 0.811
Cs 0.926 0.892 0.316
Na 0.296 0.573 0.015
Na 0.648 0.244 0.648
Na 0.049 0.206 0.618
Nb 0.847 0.227 0.889
Nb 0.190 0.898 0.581
V 0.185 0.901 0.071
V 0.485 0.530 0.731
As 0.849 0.226 0.378
P 0.531 0.563 0.265
O 0.433 0.426 0.303
O 0.243 0.011 0.205
O 0.973 0.800 0.055
O 0.410 0.031 0.623
O 0.568 0.696 0.365
O 0.921 0.381 0.338
O 0.290 0.793 0.048
O 0.429 0.567 0.164
O 0.849 0.067 0.920
O 0.459 0.591 0.869
O 0.296 0.401 0.663
O 0.699 0.564 0.229
O 0.024 0.392 0.975
O 0.233 0.004 0.978
O 0.629 0.459 0.723
O 0.644 0.228 0.921
O 0.141 0.762 0.661
O 0.695 0.219 0.462
O 0.772 0.088 0.259
O 0.864 0.225 0.738
O 0.052 0.991 0.617
O 0.551 0.669 0.670
O 0.007 0.212 0.443
O 0.149 0.804 0.430
Cs has 4 to 9 O at 2.78–3.49 Å (uncounted ones from 3.47); Na has 4 O at 2.21–2.33 Å; Nb has 4 O at 1.84–1.87 Å; V has 4 O at 1.71–1.73 Å; As has 4 O at 1.70 Å; P has 4 O at 1.55–1.56 Å.
By those neighbours, the Cs polyhedra share corners, edges and faces with one another and form a three-dimensional network; the Na polyhedra share corners with one another and form isolated groups; no two Nb share an anion; no two V share an anion; no two As share an anion; no two P share an anion. All the bonds between cations and anions together form a three-dimensional network.
Volume 21.29 Å³/atom. Energy +6.8 meV/atom above DFT's lowest, where the learned potential had +5.3 above its own lowest of these.
On the final k-mesh, 3×3×2, the largest force is 0.035 eV/Å.
The gap is 4.11 eV, and direct.
The valence top lies at k = (0.000, 0.333, 0.000) in the calculated cell's axes, and is 97% O p. Its inverse masses along x, y and z are 0.03, 0.00 and 0.05 per electron mass.
The conduction bottom lies at k = (0.000, 0.333, 0.000) in the calculated cell's axes, and is 77% V d and 16% O p. Its inverse masses along x, y and z are 0.22, 0.09 and 0.12 per electron mass.
The relaxation and the bands in r²SCAN+rVV10 took 48.27 CPU core-hours.
In our DFT code, on that code's own k-mesh, r²SCAN without rVV10 gives a gap of 4.12 eV and the hybrid with 34.3% exact exchange 7.24 eV. That share is 1/ε∞, with ε∞ = 2.91 from r²SCAN's linear response for F2-5, since this one's own ε∞ wasn't calculated. Adding the shift gives 7.23 eV.

F3-36, an ordering of polymorph F3, has 48 atoms in the cell that was calculated.
Relaxed:
P1; a 8.978, b 10.563, c 12.209, α 103.3, β 91.1, γ 114.4
Cs 0.118 0.242 0.161
Cs 0.411 0.865 0.312
Cs 0.655 0.855 0.076
Cs 0.011 0.569 0.206
Cs 0.259 0.556 0.472
Cs 0.448 0.911 0.826
Cs 0.714 0.512 0.970
Cs 0.030 0.521 0.758
Cs 0.296 0.209 0.817
Cs 0.592 0.230 0.158
Cs 0.782 0.573 0.495
Cs 0.368 0.218 0.448
Cs 0.688 0.934 0.568
Cs 0.912 0.881 0.811
Cs 0.930 0.893 0.324
Na 0.279 0.560 0.011
Na 0.633 0.232 0.666
Na 0.042 0.207 0.603
Nb 0.182 0.907 0.067
Nb 0.483 0.539 0.728
V 0.861 0.222 0.892
V 0.184 0.894 0.574
As 0.866 0.232 0.399
P 0.528 0.560 0.263
O 0.451 0.422 0.306
O 0.247 0.017 0.216
O 0.954 0.809 0.043
O 0.392 0.010 0.599
O 0.580 0.694 0.366
O 0.898 0.373 0.344
O 0.280 0.781 0.041
O 0.400 0.560 0.176
O 0.815 0.096 0.968
O 0.462 0.590 0.881
O 0.277 0.409 0.652
O 0.684 0.564 0.209
O 0.001 0.390 0.974
O 0.250 0.032 0.974
O 0.628 0.453 0.709
O 0.681 0.229 0.850
O 0.136 0.788 0.667
O 0.808 0.259 0.532
O 0.724 0.080 0.308
O 0.942 0.172 0.773
O 0.070 0.992 0.589
O 0.560 0.698 0.671
O 0.045 0.215 0.414
O 0.132 0.783 0.439
Cs has 4 to 9 O at 2.80–3.55 Å (uncounted ones from 3.53); Na has 4 or 5 O at 2.24–2.56 Å; Nb has 4 O at 1.84–1.86 Å; V has 4 O at 1.71–1.73 Å; As has 4 O at 1.69–1.71 Å; P has 4 O at 1.55–1.56 Å.
By those neighbours, the Cs polyhedra share corners, edges and faces with one another and form a three-dimensional network; the Na polyhedra share corners with one another and form isolated groups; no two Nb share an anion; no two V share an anion; no two As share an anion; no two P share an anion. All the bonds between cations and anions together form a three-dimensional network.
Volume 21.20 Å³/atom. Energy +8.7 meV/atom above DFT's lowest, where the learned potential had +7.7 above its own lowest of these.
On the final k-mesh, 3×3×2, the largest force is 0.037 eV/Å.
The gap is 4.08 eV, and direct to within 0.005 eV.
The valence top lies at k = (0.000, 0.000, 0.000) in the calculated cell's axes, and is 96% O p. Its inverse masses along x, y and z are 0.24, 0.01 and 0.04 per electron mass.
The conduction bottom lies at k = (0.000, 0.333, 0.000) in the calculated cell's axes, and is 77% V d, 16% O p and 3% Cs d. Its inverse masses along x, y and z are 0.30, 0.07 and 0.10 per electron mass.
The relaxation and the bands in r²SCAN+rVV10 took 83.72 CPU core-hours.
In our DFT code, on that code's own k-mesh, r²SCAN without rVV10 gives a gap of 4.09 eV and the hybrid with 34.3% exact exchange 7.19 eV. That share is 1/ε∞, with ε∞ = 2.91 from r²SCAN's linear response for F2-5, since this one's own ε∞ wasn't calculated. Adding the shift gives 7.17 eV.

F3-5, an ordering of polymorph F3, has 48 atoms in the cell that was calculated.
Relaxed:
P1; a 8.841, b 10.668, c 12.353, α 75.7, β 89.8, γ 65.6
Cs 0.894 0.225 0.850
Cs 0.551 0.908 0.681
Cs 0.330 0.871 0.932
Cs 0.955 0.578 0.791
Cs 0.750 0.548 0.515
Cs 0.558 0.896 0.165
Cs 0.295 0.528 0.016
Cs 0.929 0.539 0.222
Cs 0.695 0.212 0.163
Cs 0.414 0.231 0.836
Cs 0.221 0.553 0.512
Cs 0.651 0.219 0.554
Cs 0.312 0.919 0.418
Cs 0.094 0.830 0.184
Cs 0.069 0.898 0.681
Na 0.710 0.573 0.993
Na 0.350 0.240 0.360
Na 0.955 0.208 0.386
Nb 0.157 0.228 0.112
Nb 0.809 0.898 0.419
V 0.815 0.904 0.927
V 0.514 0.528 0.271
As 0.468 0.563 0.736
P 0.149 0.226 0.622
O 0.577 0.412 0.695
O 0.753 0.013 0.793
O 0.027 0.807 0.942
O 0.586 0.028 0.383
O 0.432 0.707 0.626
O 0.080 0.365 0.660
O 0.712 0.794 0.954
O 0.576 0.567 0.847
O 0.158 0.068 0.079
O 0.537 0.593 0.133
O 0.707 0.402 0.338
O 0.282 0.565 0.771
O 0.980 0.393 0.027
O 0.766 0.007 0.020
O 0.373 0.454 0.280
O 0.360 0.230 0.080
O 0.861 0.766 0.336
O 0.290 0.224 0.545
O 0.221 0.097 0.728
O 0.138 0.223 0.263
O 0.941 0.998 0.385
O 0.446 0.666 0.333
O 0.006 0.215 0.558
O 0.855 0.799 0.569
Cs has 4 to 9 O at 2.83–3.59 Å (uncounted ones from 3.46); Na has 4 O at 2.19–2.35 Å; Nb has 4 O at 1.84–1.87 Å; V has 4 O at 1.70–1.73 Å; As has 4 O at 1.70 Å; P has 4 O at 1.55–1.56 Å.
By those neighbours, the Cs polyhedra share corners, edges and faces with one another and form a three-dimensional network; the Na polyhedra share corners with one another and form isolated groups; no two Nb share an anion; no two V share an anion; no two As share an anion; no two P share an anion. All the bonds between cations and anions together form a three-dimensional network.
Volume 21.29 Å³/atom. Energy +7.6 meV/atom above DFT's lowest, where the learned potential had +6.2 above its own lowest of these.
On the final k-mesh, 3×3×2, the largest force is 0.019 eV/Å.
The gap is 4.09 eV, and direct to within 0.005 eV.
The valence top lies at k = (0.000, 0.333, 0.500) in the calculated cell's axes, and is 97% O p. Its inverse masses along x, y and z are 0.27, 0.01 and 0.01 per electron mass.
The conduction bottom lies at k = (0.000, 0.333, 0.000) in the calculated cell's axes, and is 77% V d and 16% O p. Its inverse masses along x, y and z are 0.25, 0.08 and 0.13 per electron mass.
The relaxation and the bands in r²SCAN+rVV10 took 4128 s on 60 CPU cores (AMD EPYC).
In our DFT code, on that code's own k-mesh, r²SCAN without rVV10 gives a gap of 4.10 eV and the hybrid with 34.3% exact exchange 7.21 eV. That share is 1/ε∞, with ε∞ = 2.91 from r²SCAN's linear response for F2-5, since this one's own ε∞ wasn't calculated. Adding the shift gives 7.20 eV.

F3-92, an ordering of polymorph F3, has 48 atoms in the cell that was calculated.
The relaxation didn't finish. Its last structure:
P1; a 8.998, b 10.594, c 12.276, α 75.2, β 89.3, γ 65.0
Cs 0.129 0.772 0.154
Cs 0.447 0.120 0.335
Cs 0.221 0.143 0.068
Cs 0.544 0.428 0.210
Cs 0.297 0.441 0.480
Cs 0.474 0.081 0.823
Cs 0.778 0.473 0.966
Cs 0.483 0.481 0.758
Cs 0.919 0.782 0.827
Cs 0.634 0.766 0.153
Cs 0.789 0.428 0.500
Cs 0.849 0.787 0.449
Cs 0.239 0.062 0.585
Cs 0.970 0.113 0.816
Cs 0.961 0.109 0.319
Na 0.287 0.452 0.002
Na 0.598 0.769 0.665
Na 0.165 0.794 0.607
Nb 0.727 0.095 0.064
Nb 0.050 0.464 0.733
V 0.036 0.442 0.260
V 0.714 0.105 0.576
As 0.361 0.772 0.395
P 0.359 0.776 0.888
O 0.965 0.599 0.299
O 0.725 0.006 0.214
O 0.894 0.155 0.056
O 0.618 0.991 0.605
O 0.110 0.298 0.380
O 0.475 0.621 0.354
O 0.526 0.253 0.003
O 0.198 0.430 0.178
O 0.292 0.896 0.950
O 0.110 0.426 0.886
O 0.130 0.591 0.654
O 0.874 0.437 0.193
O 0.383 0.628 0.969
O 0.778 0.958 0.984
O 0.822 0.548 0.705
O 0.525 0.765 0.844
O 0.658 0.215 0.665
O 0.445 0.768 0.521
O 0.341 0.918 0.288
O 0.235 0.814 0.783
O 0.924 0.005 0.595
O 0.139 0.297 0.686
O 0.169 0.784 0.417
O 0.656 0.214 0.440
Cs has 5 to 10 O at 2.81–3.63 Å (uncounted ones from 3.53); Na has 4 or 5 O at 2.23–2.65 Å; Nb has 4 O at 1.84–1.86 Å; V has 4 O at 1.71–1.73 Å; As has 4 O at 1.69–1.71 Å; P has 4 O at 1.55–1.56 Å.
By those neighbours, the Cs polyhedra share corners, edges and faces with one another and form a three-dimensional network; the Na polyhedra share corners with one another and form isolated groups; no two Nb share an anion; no two V share an anion; no two As share an anion; no two P share an anion. All the bonds between cations and anions together form a three-dimensional network.
Volume 21.23 Å³/atom. Energy +10.4 meV/atom above DFT's lowest, where the learned potential had +10.1 above its own lowest of these.
On the final k-mesh, 3×3×2, the largest force is 0.072 eV/Å.
The gap is 4.19 eV, and direct.
The valence top lies at k = (0.000, 0.000, 0.000) in the calculated cell's axes, and is 97% O p. Its inverse masses along x, y and z are 0.19, 0.01 and 0.03 per electron mass.
The conduction bottom lies at k = (0.000, 0.000, 0.000) in the calculated cell's axes, and is 75% V d and 17% O p. Its inverse masses along x, y and z are 0.39, 0.10 and 0.18 per electron mass.
The relaxation and the bands in r²SCAN+rVV10 took 19601 s on 60 CPU cores (AMD EPYC).
In our DFT code, on that code's own k-mesh, r²SCAN without rVV10 gives a gap of 4.21 eV and the hybrid with 34.3% exact exchange 7.29 eV. That share is 1/ε∞, with ε∞ = 2.91 from r²SCAN's linear response for F2-5, since this one's own ε∞ wasn't calculated. Adding the shift gives 7.28 eV.

F4-1, one ordering of polymorph F4, has 48 atoms in the cell that was calculated.
Relaxed:
P1; a 6.438, b 10.431, c 15.534, α 89.1, β 89.4, γ 84.3
Cs 0.429 0.330 0.093
Cs 0.029 0.840 0.086
Cs 0.597 0.636 0.168
Cs 0.493 0.015 0.238
Cs 0.936 0.205 0.155
Cs 0.619 0.595 0.394
Cs 0.068 0.587 0.531
Cs 0.508 0.944 0.489
Cs 0.479 0.314 0.568
Cs 0.963 0.189 0.417
Cs 0.476 0.012 0.735
Cs 0.630 0.304 0.860
Cs 0.976 0.874 0.825
Cs 0.471 0.672 0.919
Cs 0.059 0.496 0.767
Na 0.118 0.158 0.920
Na 0.100 0.502 0.255
Na 0.000 0.896 0.600
Nb 0.056 0.833 0.335
Nb 0.530 0.668 0.671
V 0.982 0.505 0.000
V 0.996 0.176 0.655
As 0.487 0.997 0.004
P 0.405 0.318 0.331
O 0.290 0.087 0.057
O 0.550 0.859 0.061
O 0.078 0.529 0.101
O 0.988 0.643 0.939
O 0.597 0.366 0.284
O 0.245 0.283 0.263
O 0.980 0.982 0.272
O 0.343 0.803 0.328
O 0.974 0.855 0.450
O 0.473 0.200 0.389
O 0.288 0.427 0.386
O 0.939 0.697 0.284
O 0.518 0.593 0.566
O 0.754 0.769 0.673
O 0.200 0.090 0.604
O 0.783 0.101 0.625
O 0.278 0.770 0.687
O 0.556 0.539 0.755
O 0.976 0.331 0.617
O 0.030 0.171 0.767
O 0.124 0.378 0.949
O 0.729 0.471 0.009
O 0.375 0.966 0.909
O 0.702 0.078 0.991
Cs has 4 to 10 O at 2.73–3.59 Å (uncounted ones from 3.41); Na has 4 or 5 O at 2.24–2.51 Å; Nb has 4 O at 1.83–1.87 Å; V has 4 O at 1.70–1.75 Å; As has 4 O at 1.70–1.71 Å; P has 4 O at 1.54–1.56 Å.
By those neighbours, the Cs polyhedra share corners, edges and faces with one another and form a three-dimensional network; no two Na share an anion; no two Nb share an anion; no two V share an anion; no two As share an anion; no two P share an anion. All the bonds between cations and anions together form a three-dimensional network.
Volume 21.62 Å³/atom. Energy +34.3 meV/atom above DFT's lowest, where the learned potential had +30.6 above its own lowest of these.
On the final k-mesh, 4×3×2, the largest force is 0.035 eV/Å.
The gap is 4.08 eV, and the smallest direct one 4.10 eV.
The valence top lies at k = (0.000, 0.333, 0.000) in the calculated cell's axes, and is 97% O p. Its inverse masses along x, y and z are 0.10, 0.02 and 0.01 per electron mass.
The conduction bottom lies at k = (0.500, 0.333, 0.000) in the calculated cell's axes, and is 76% V d and 16% O p. Its inverse masses along x, y and z are 0.17, 0.05 and 0.02 per electron mass.
The relaxation and the bands in r²SCAN+rVV10 took 89.9 CPU core-hours.
In our DFT code, on that code's own k-mesh, r²SCAN without rVV10 gives a gap of 4.11 eV and the hybrid with 34.3% exact exchange 7.10 eV. That share is 1/ε∞, with ε∞ = 2.91 from r²SCAN's linear response for F2-5, since this one's own ε∞ wasn't calculated. Adding the shift gives 7.07 eV.

F4-33, an ordering of polymorph F4, has 48 atoms in the cell that was calculated.
Relaxed:
P1; a 6.189, b 10.171, c 16.786, α 86.9, β 85.3, γ 83.6
Cs 0.502 0.330 0.067
Cs 0.014 0.842 0.093
Cs 0.572 0.621 0.174
Cs 0.484 0.998 0.233
Cs 0.987 0.243 0.192
Cs 0.477 0.698 0.402
Cs 0.972 0.577 0.518
Cs 0.602 0.958 0.527
Cs 0.498 0.363 0.559
Cs 0.035 0.150 0.423
Cs 0.460 0.984 0.746
Cs 0.572 0.278 0.834
Cs 0.959 0.901 0.861
Cs 0.484 0.663 0.910
Cs 0.040 0.489 0.762
Na 0.045 0.193 0.959
Na 0.029 0.553 0.305
Na 0.087 0.810 0.641
Nb 0.498 0.340 0.341
Nb 0.989 0.164 0.653
V 0.512 0.659 0.676
V 0.482 0.000 0.007
As 0.001 0.491 0.977
P 0.994 0.833 0.305
O 0.279 0.098 0.059
O 0.529 0.852 0.058
O 0.978 0.476 0.078
O 0.987 0.652 0.945
O 0.752 0.424 0.332
O 0.420 0.306 0.241
O 0.984 0.979 0.275
O 0.209 0.755 0.271
O 0.978 0.821 0.398
O 0.537 0.183 0.402
O 0.274 0.452 0.390
O 0.806 0.765 0.274
O 0.401 0.666 0.584
O 0.743 0.743 0.669
O 0.157 0.019 0.607
O 0.702 0.142 0.642
O 0.311 0.732 0.741
O 0.575 0.500 0.708
O 0.046 0.321 0.600
O 0.033 0.167 0.762
O 0.236 0.407 0.938
O 0.804 0.415 0.938
O 0.387 0.975 0.916
O 0.721 0.076 0.993
Cs has 5 to 9 O at 2.77–3.56 Å (uncounted ones from 3.47); Na has 4 O at 2.25–2.59 Å; Nb has 4 O at 1.84–1.87 Å; V has 4 O at 1.69–1.74 Å; As has 4 O at 1.69–1.70 Å; P has 4 O at 1.54–1.56 Å.
By those neighbours, the Cs polyhedra share corners, edges and faces with one another and form a three-dimensional network; no two Na share an anion; no two Nb share an anion; no two V share an anion; no two As share an anion; no two P share an anion. All the bonds between cations and anions together form a three-dimensional network.
Volume 21.78 Å³/atom. Energy +37.8 meV/atom above DFT's lowest, where the learned potential had +34.0 above its own lowest of these.
On the final k-mesh, 4×3×2, the largest force is 0.040 eV/Å.
The gap is 4.07 eV, and the smallest direct one 4.07 eV.
The valence top lies at k = (0.500, 0.000, 0.000) in the calculated cell's axes, and is 96% O p. Its inverse masses along x, y and z are 0.03, 0.00 and 0.00 per electron mass.
The conduction bottom lies at k = (0.000, 0.000, 0.000) in the calculated cell's axes, and is 72% V d, 17% O p and 4% Cs s. Its inverse masses along x, y and z are 0.16, 0.20 and 0.20 per electron mass.
The relaxation and the bands in r²SCAN+rVV10 took 63.3 CPU core-hours.
In our DFT code, on that code's own k-mesh, r²SCAN without rVV10 gives a gap of 4.09 eV and the hybrid with 34.3% exact exchange 7.09 eV. That share is 1/ε∞, with ε∞ = 2.91 from r²SCAN's linear response for F2-5, since this one's own ε∞ wasn't calculated. Adding the shift gives 7.06 eV.

S154, an ordered state of polymorph S155, has 48 atoms in the cell that was calculated.
Its relaxation, from the learned potential's structure, with the volume in Å³/atom, the pressure in GPa, the largest force in eV/Å and the energy in meV/atom above the last step's:
21.015 +0.15 0.322 +0.38
21.438 -0.52 0.322 +1.32
21.003 +0.01 0.054 +0.06
20.984 0.00 0.090 +0.13
20.998 +0.01 0.031 0.00
Relaxed:
P1; a 8.473, b 8.591, c 14.490, α 72.9, β 89.1, γ 89.6
Cs 0.504 0.409 0.180
Cs 0.487 0.907 0.157
Cs 0.802 0.294 0.008
Cs 0.211 0.107 0.332
Cs 0.512 0.078 0.834
Cs 0.995 0.250 0.508
Cs 0.513 0.580 0.834
Cs 0.810 0.851 0.648
Cs 0.192 0.685 0.999
Cs 0.986 0.077 0.833
Cs 0.496 0.756 0.487
Cs 0.000 0.900 0.163
Cs 0.493 0.265 0.514
Cs 0.781 0.593 0.339
Cs 0.195 0.470 0.670
Na 0.040 0.744 0.465
Na 0.988 0.581 0.834
Na 0.993 0.409 0.197
Nb 0.249 0.242 0.004
Nb 0.258 0.918 0.665
V 0.741 0.744 0.004
V 0.747 0.417 0.662
As 0.747 0.092 0.323
P 0.257 0.597 0.345
O 0.558 0.096 0.363
O 0.212 0.517 0.453
O 0.833 0.614 0.104
O 0.219 0.030 0.000
O 0.463 0.278 0.003
O 0.842 0.265 0.326
O 0.161 0.384 0.895
O 0.844 0.925 0.393
O 0.818 0.720 0.898
O 0.155 0.272 0.115
O 0.770 0.217 0.665
O 0.473 0.884 0.663
O 0.225 0.129 0.668
O 0.769 0.941 0.002
O 0.166 0.887 0.556
O 0.543 0.707 0.009
O 0.550 0.459 0.660
O 0.168 0.777 0.776
O 0.744 0.092 0.206
O 0.437 0.576 0.331
O 0.218 0.781 0.323
O 0.840 0.543 0.560
O 0.162 0.522 0.279
O 0.826 0.445 0.765
Cs has 5 to 9 O at 2.84–3.57 Å (uncounted ones from 3.44); Na has 4 or 5 O at 2.22–2.52 Å; Nb has 4 O at 1.84–1.87 Å; V has 4 O at 1.71–1.74 Å; As has 4 O at 1.70–1.71 Å; P has 4 O at 1.55 Å.
By those neighbours, the Cs polyhedra share corners, edges and faces with one another and form a three-dimensional network; no two Na share an anion; no two Nb share an anion; no two V share an anion; no two As share an anion; no two P share an anion. All the bonds between cations and anions together form a three-dimensional network.

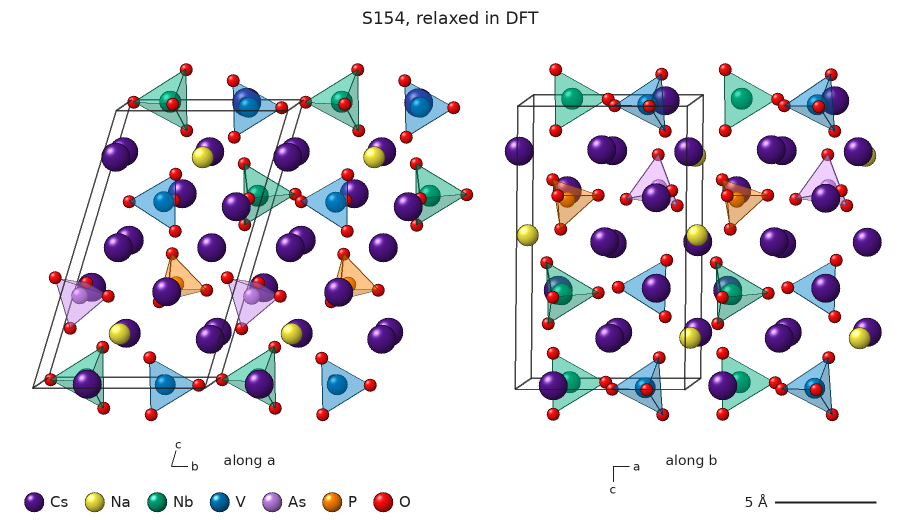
S154, relaxed in DFT, seen along a (left) and along b (right), with its conventional cell outlined. Polyhedra are drawn round Nb, V, As and P, and the bonds of Cs and Na are left out.

Volume 21.00 Å³/atom. Energy +6.3 meV/atom above DFT's lowest, where the learned potential had +6.0 above its own lowest of these.
On the final k-mesh, 3×3×2, the largest force is 0.032 eV/Å.
The gap is 4.23 eV, and direct to within 0.005 eV.
The valence top lies at k = (0.000, 0.000, 0.500) in the calculated cell's axes, and is 96% O p. Its inverse masses along x, y and z are 0.07, 0.27 and 0.01 per electron mass.
The conduction bottom lies at k = (0.000, 0.000, 0.000) in the calculated cell's axes, and is 77% V d, 16% O p and 4% Cs d. Its inverse masses along x, y and z are 0.27, 0.28 and 0.02 per electron mass.
The relaxation and the bands in r²SCAN+rVV10 took 64.88 CPU core-hours.
In our DFT code, on that code's own k-mesh, r²SCAN without rVV10 gives a gap of 4.24 eV and the hybrid with 34.3% exact exchange 7.38 eV. That share is 1/ε∞, with ε∞ = 2.91 from r²SCAN's linear response for F2-5, since this one's own ε∞ wasn't calculated. Adding the shift gives 7.36 eV.
The density of states per eV and atom, smeared by 0.1 eV, against the energy in eV from the valence top. An orbital's share counts only what lies in the atoms' spheres. Energies with no states are left out. Columns: total, O p, V d, As p, Nb s, Nb d, Cs p, Cs d.
-8.0: 0.42 0.03 0.00 0.00 0.00 0.00 0.28 0.00
-7.8: 0.86 0.02 0.00 0.00 0.00 0.00 0.65 0.00
-7.6: 1.21 0.03 0.00 0.00 0.00 0.00 0.94 0.00
-7.4: 1.11 0.02 0.00 0.00 0.00 0.00 0.88 0.00
-7.2: 0.87 0.02 0.00 0.00 0.00 0.00 0.70 0.00
-7.0: 0.96 0.02 0.00 0.00 0.00 0.00 0.78 0.00
-6.8: 1.37 0.03 0.00 0.00 0.00 0.00 1.13 0.00
-6.6: 1.44 0.03 0.00 0.00 0.00 0.00 1.22 0.00
-6.4: 1.04 0.02 0.00 0.00 0.00 0.00 0.90 0.00
-6.2: 0.18 0.02 0.00 0.00 0.00 0.00 0.12 0.00
-6.0: 0.14 0.03 0.00 0.00 0.00 0.00 0.05 0.00
-5.8: 0.01 0.00 0.00 0.00 0.00 0.00 0.00 0.00
-4.4: 0.02 0.01 0.00 0.00 0.00 0.00 0.00 0.00
-4.2: 0.33 0.17 0.00 0.00 0.00 0.00 0.02 0.00
-4.0: 0.31 0.16 0.00 0.01 0.00 0.00 0.02 0.00
-3.8: 0.38 0.19 0.00 0.09 0.00 0.00 0.02 0.00
-3.6: 0.20 0.10 0.00 0.05 0.00 0.00 0.01 0.00
-3.4: 0.01 0.00 0.00 0.00 0.00 0.00 0.00 0.00
-3.2: 0.01 0.00 0.00 0.00 0.00 0.00 0.00 0.00
-3.0: 0.23 0.12 0.02 0.00 0.00 0.02 0.01 0.00
-2.8: 1.21 0.63 0.13 0.00 0.00 0.11 0.03 0.01
-2.6: 1.53 0.78 0.18 0.00 0.00 0.12 0.06 0.01
-2.4: 1.08 0.53 0.11 0.00 0.00 0.08 0.06 0.01
-2.2: 0.24 0.13 0.01 0.00 0.00 0.01 0.01 0.00
-2.0: 0.52 0.32 0.00 0.00 0.01 0.00 0.01 0.00
-1.8: 0.54 0.34 0.00 0.00 0.06 0.00 0.02 0.00
-1.6: 0.78 0.49 0.00 0.00 0.03 0.00 0.02 0.01
-1.4: 1.15 0.73 0.00 0.00 0.00 0.00 0.04 0.01
-1.2: 0.95 0.61 0.00 0.00 0.00 0.00 0.03 0.01
-1.0: 1.14 0.74 0.00 0.00 0.00 0.01 0.04 0.01
-0.8: 1.03 0.69 0.00 0.00 0.00 0.00 0.03 0.01
-0.6: 0.88 0.61 0.00 0.00 0.00 0.00 0.02 0.01
-0.4: 1.05 0.75 0.00 0.00 0.00 0.00 0.02 0.01
-0.2: 0.58 0.42 0.00 0.00 0.00 0.00 0.01 0.00
0.0: 0.39 0.29 0.00 0.00 0.00 0.00 0.01 0.00
0.2: 0.02 0.02 0.00 0.00 0.00 0.00 0.00 0.00
4.0: 0.01 0.00 0.00 0.00 0.00 0.00 0.00 0.00
4.2: 0.34 0.05 0.22 0.00 0.00 0.00 0.00 0.01
4.4: 0.47 0.07 0.30 0.00 0.00 0.00 0.00 0.01
4.6: 0.03 0.00 0.01 0.00 0.00 0.00 0.00 0.00
4.8: 0.07 0.00 0.00 0.00 0.00 0.00 0.00 0.01
5.0: 0.23 0.02 0.03 0.00 0.00 0.01 0.00 0.03
5.2: 0.55 0.06 0.08 0.00 0.00 0.05 0.01 0.08
5.4: 0.81 0.10 0.11 0.00 0.00 0.14 0.01 0.09
5.6: 0.86 0.12 0.14 0.00 0.00 0.15 0.01 0.08
5.8: 0.80 0.10 0.12 0.00 0.00 0.08 0.01 0.11
6.0: 0.68 0.08 0.08 0.00 0.00 0.04 0.01 0.12

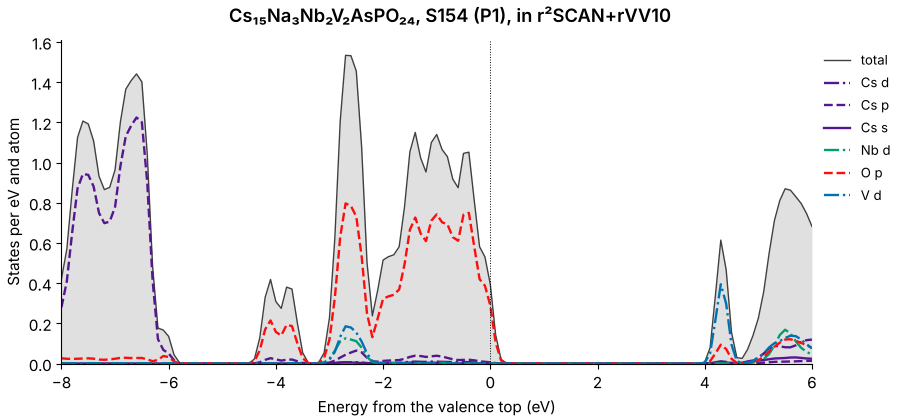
Density of states of S154, smeared by 0.1 eV. The gap on the k-mesh is 4.23 eV. The valence top has most weight on O p, and the conduction bottom on V d. No bands along a path were calculated for this cell of 48 atoms.

S155, an ordered state, has 48 atoms in the cell that was calculated.
Relaxed:
P1; a 8.495, b 8.543, c 14.547, α 73.2, β 89.7, γ 89.5
Cs 0.259 0.514 0.515
Cs 0.757 0.339 0.838
Cs 0.733 0.533 0.511
Cs 0.238 0.345 0.839
Cs 0.265 0.651 0.175
Cs 0.544 0.298 0.344
Cs 0.546 0.724 0.683
Cs 0.551 0.948 0.998
Cs 0.234 0.846 0.837
Cs 0.269 0.160 0.148
Cs 0.248 0.991 0.487
Cs 0.751 0.182 0.157
Cs 0.963 0.812 0.319
Cs 0.947 0.137 0.653
Cs 0.939 0.571 0.017
Na 0.700 0.673 0.195
Na 0.749 0.986 0.478
Na 0.760 0.841 0.835
Nb 0.497 0.171 0.665
Nb 0.001 0.325 0.338
V 0.997 0.006 0.006
V 0.494 0.505 0.998
As 0.006 0.671 0.670
P 0.488 0.814 0.323
O 0.542 0.906 0.219
O 0.524 0.383 0.671
O 0.571 0.534 0.102
O 0.571 0.879 0.399
O 0.573 0.028 0.777
O 0.525 0.307 0.997
O 0.285 0.137 0.656
O 0.922 0.985 0.900
O 0.307 0.830 0.331
O 0.601 0.137 0.559
O 0.192 0.954 0.013
O 0.534 0.631 0.338
O 0.901 0.126 0.353
O 0.926 0.699 0.772
O 0.981 0.207 0.006
O 0.904 0.488 0.242
O 0.977 0.475 0.671
O 0.893 0.883 0.102
O 0.919 0.803 0.572
O 0.295 0.539 0.996
O 0.990 0.374 0.453
O 0.203 0.705 0.668
O 0.584 0.636 0.900
O 0.211 0.308 0.308
Cs has 4 to 8 O at 2.82–3.63 Å (uncounted ones from 3.44); Na has 4 or 5 O at 2.21–2.52 Å; Nb has 4 O at 1.84–1.87 Å; V has 4 O at 1.71–1.73 Å; As has 4 O at 1.70–1.71 Å; P has 4 O at 1.55 Å.
By those neighbours, the Cs polyhedra share corners, edges and faces with one another and form a three-dimensional network; no two Na share an anion; no two Nb share an anion; no two V share an anion; no two As share an anion; no two P share an anion. All the bonds between cations and anions together form a three-dimensional network.
Volume 21.05 Å³/atom. Energy +6.3 meV/atom above DFT's lowest, where the learned potential had +6.0 above its own lowest of these.
On the final k-mesh, 3×3×2, the largest force is 0.019 eV/Å.
The gap is 4.18 eV, and direct to within 0.005 eV.
The valence top lies at k = (0.000, 0.000, 0.000) in the calculated cell's axes, and is 96% O p. Its inverse masses along x, y and z are 0.06, 0.10 and 0.05 per electron mass.
The conduction bottom lies at k = (0.000, 0.000, 0.500) in the calculated cell's axes, and is 76% V d, 14% O p and 4% Cs d. Its inverse masses along x, y and z are 0.41, 0.44 and 0.05 per electron mass.
The relaxation and the bands in r²SCAN+rVV10 took 5046 s on 60 CPU cores (Intel(R) Xeon(R) Processor).
In our DFT code, on that code's own k-mesh, r²SCAN without rVV10 gives a gap of 4.20 eV and the hybrid with 34.3% exact exchange 7.34 eV. That share is 1/ε∞, with ε∞ = 2.91 from r²SCAN's linear response for F2-5, since this one's own ε∞ wasn't calculated. Adding the shift gives 7.32 eV.

S195, an ordered state of polymorph S155, has 48 atoms in the cell that was calculated.
Relaxed:
P1; a 8.476, b 8.551, c 14.525, α 73.1, β 89.5, γ 89.4
Cs 0.268 0.155 0.153
Cs 0.241 0.856 0.833
Cs 0.261 0.006 0.492
Cs 0.765 0.184 0.159
Cs 0.554 0.737 0.677
Cs 0.546 0.310 0.339
Cs 0.557 0.956 0.999
Cs 0.273 0.514 0.520
Cs 0.759 0.340 0.835
Cs 0.736 0.523 0.514
Cs 0.257 0.665 0.180
Cs 0.243 0.343 0.832
Cs 0.953 0.138 0.656
Cs 0.966 0.818 0.333
Cs 0.941 0.581 0.016
Na 0.750 0.997 0.482
Na 0.762 0.853 0.831
Na 0.706 0.688 0.200
Nb 0.493 0.510 0.001
Nb 0.005 0.331 0.343
V 0.003 0.013 0.004
V 0.503 0.176 0.667
As 0.010 0.679 0.667
P 0.492 0.820 0.329
O 0.530 0.372 0.672
O 0.572 0.878 0.409
O 0.278 0.545 0.998
O 0.597 0.147 0.566
O 0.551 0.918 0.227
O 0.529 0.297 0.000
O 0.534 0.638 0.342
O 0.199 0.963 0.009
O 0.577 0.043 0.770
O 0.310 0.841 0.336
O 0.904 0.891 0.103
O 0.306 0.146 0.661
O 0.982 0.481 0.671
O 0.212 0.314 0.305
O 0.985 0.213 0.002
O 0.928 0.717 0.765
O 0.897 0.138 0.354
O 0.924 0.989 0.900
O 0.006 0.366 0.462
O 0.587 0.651 0.893
O 0.208 0.712 0.665
O 0.907 0.504 0.254
O 0.577 0.545 0.112
O 0.926 0.806 0.565
Cs has 5 to 9 O at 2.82–3.55 Å (uncounted ones from 3.48); Na has 4 or 5 O at 2.20–2.53 Å; Nb has 4 O at 1.84–1.86 Å; V has 4 O at 1.71–1.74 Å; As has 4 O at 1.70–1.71 Å; P has 4 O at 1.55 Å.
By those neighbours, the Cs polyhedra share corners, edges and faces with one another and form a three-dimensional network; no two Na share an anion; no two Nb share an anion; no two V share an anion; no two As share an anion; no two P share an anion. All the bonds between cations and anions together form a three-dimensional network.
Volume 20.98 Å³/atom. Energy +7.0 meV/atom above DFT's lowest, where the learned potential had +6.8 above its own lowest of these.
On the final k-mesh, 3×3×2, the largest force is 0.015 eV/Å.
The gap is 4.25 eV, and direct to within 0.005 eV.
The valence top lies at k = (0.000, 0.000, 0.000) in the calculated cell's axes, and is 96% O p. Its inverse masses along x, y and z are 0.04, 0.19 and 0.03 per electron mass.
The conduction bottom lies at k = (0.000, 0.000, 0.500) in the calculated cell's axes, and is 76% V d, 16% O p and 4% Cs d. Its inverse masses along x, y and z are 0.27, 0.22 and 0.06 per electron mass.
The relaxation and the bands in r²SCAN+rVV10 took 3517 s on 60 CPU cores (Intel(R) Xeon(R) Processor).
In our DFT code, on that code's own k-mesh, r²SCAN without rVV10 gives a gap of 4.26 eV and the hybrid with 34.3% exact exchange 7.39 eV. That share is 1/ε∞, with ε∞ = 2.91 from r²SCAN's linear response for F2-5, since this one's own ε∞ wasn't calculated. Adding the shift gives 7.37 eV.

S196, an ordered state of polymorph S205, has 48 atoms in the cell that was calculated.
Relaxed:
P1; a 8.933, b 10.164, c 12.649, α 103.3, β 91.7, γ 113.7
Cs 0.867 0.787 0.871
Cs 0.542 0.109 0.667
Cs 0.796 0.154 0.931
Cs 0.433 0.424 0.788
Cs 0.711 0.415 0.486
Cs 0.684 0.457 0.041
Cs 0.541 0.133 0.192
Cs 0.438 0.508 0.272
Cs 0.154 0.723 0.107
Cs 0.385 0.800 0.852
Cs 0.192 0.425 0.510
Cs 0.123 0.784 0.553
Cs 0.784 0.036 0.412
Cs 0.035 0.086 0.170
Cs 0.035 0.101 0.699
Na 0.207 0.388 0.005
Na 0.358 0.824 0.364
Na 0.892 0.746 0.324
Nb 0.956 0.448 0.757
Nb 0.624 0.759 0.589
V 0.598 0.782 0.114
V 0.971 0.444 0.260
As 0.301 0.103 0.417
P 0.270 0.115 0.962
O 0.051 0.628 0.722
O 0.103 0.116 0.925
O 0.357 0.256 0.061
O 0.481 0.083 0.426
O 0.891 0.291 0.631
O 0.541 0.577 0.620
O 0.377 0.122 0.868
O 0.770 0.436 0.822
O 0.663 0.917 0.045
O 0.007 0.395 0.127
O 0.806 0.492 0.266
O 0.105 0.428 0.851
O 0.464 0.614 0.027
O 0.235 0.973 0.001
O 0.142 0.593 0.335
O 0.497 0.830 0.219
O 0.326 0.239 0.355
O 0.457 0.784 0.518
O 0.702 0.906 0.721
O 0.767 0.766 0.169
O 0.153 0.934 0.342
O 0.925 0.298 0.318
O 0.790 0.774 0.499
O 0.254 0.147 0.546
Cs has 5 to 9 O at 2.78–3.56 Å (uncounted ones from 3.48); Na has 4 or 5 O at 2.25–2.53 Å; Nb has 4 O at 1.84–1.87 Å; V has 4 O at 1.71–1.73 Å; As has 4 O at 1.69–1.71 Å; P has 4 O at 1.55–1.56 Å.
By those neighbours, the Cs polyhedra share corners, edges and faces with one another and form a three-dimensional network; the Na polyhedra share corners with one another and form isolated groups; no two Nb share an anion; no two V share an anion; no two As share an anion; no two P share an anion. All the bonds between cations and anions together form a three-dimensional network.
Volume 21.11 Å³/atom. Energy +7.8 meV/atom above DFT's lowest, where the learned potential had +6.9 above its own lowest of these.
On the final k-mesh, 3×3×2, the largest force is 0.024 eV/Å.
The gap is 4.17 eV, and direct.
The valence top lies at k = (0.000, 0.333, 0.000) in the calculated cell's axes, and is 96% O p. Its inverse masses along x, y and z are 0.15, 0.01 and 0.04 per electron mass.
The conduction bottom lies at k = (0.000, 0.333, 0.000) in the calculated cell's axes, and is 77% V d and 16% O p. Its inverse masses along x, y and z are 0.29, 0.02 and 0.05 per electron mass.
The relaxation and the bands in r²SCAN+rVV10 took 4187 s on 60 CPU cores (AMD EPYC).
In our DFT code, on that code's own k-mesh, r²SCAN without rVV10 gives a gap of 4.18 eV and the hybrid with 34.3% exact exchange 7.28 eV. That share is 1/ε∞, with ε∞ = 2.91 from r²SCAN's linear response for F2-5, since this one's own ε∞ wasn't calculated. Adding the shift gives 7.26 eV.

S205, an ordered state, has 48 atoms in the cell that was calculated.
Relaxed:
P1; a 8.948, b 10.183, c 12.627, α 103.4, β 91.7, γ 113.6
Cs 0.866 0.786 0.870
Cs 0.542 0.110 0.665
Cs 0.794 0.150 0.933
Cs 0.433 0.424 0.789
Cs 0.710 0.414 0.487
Cs 0.686 0.456 0.041
Cs 0.542 0.136 0.193
Cs 0.440 0.512 0.272
Cs 0.153 0.724 0.107
Cs 0.382 0.800 0.850
Cs 0.194 0.425 0.511
Cs 0.122 0.782 0.552
Cs 0.789 0.037 0.412
Cs 0.038 0.087 0.172
Cs 0.036 0.100 0.699
Na 0.206 0.389 0.007
Na 0.359 0.824 0.363
Na 0.886 0.744 0.324
Nb 0.956 0.447 0.757
Nb 0.624 0.760 0.589
V 0.972 0.444 0.261
V 0.301 0.102 0.418
As 0.597 0.781 0.115
P 0.269 0.116 0.962
O 0.051 0.625 0.719
O 0.101 0.116 0.927
O 0.357 0.257 0.060
O 0.482 0.082 0.425
O 0.890 0.290 0.631
O 0.542 0.579 0.621
O 0.373 0.121 0.866
O 0.772 0.438 0.823
O 0.661 0.912 0.044
O 0.005 0.396 0.126
O 0.808 0.493 0.268
O 0.106 0.428 0.851
O 0.462 0.615 0.030
O 0.237 0.974 0.001
O 0.145 0.593 0.334
O 0.498 0.831 0.219
O 0.324 0.238 0.354
O 0.457 0.784 0.517
O 0.702 0.908 0.721
O 0.763 0.766 0.170
O 0.148 0.932 0.346
O 0.927 0.299 0.317
O 0.790 0.773 0.500
O 0.266 0.156 0.550
Cs has 5 to 9 O at 2.81–3.59 Å (uncounted ones from 3.49); Na has 4 or 5 O at 2.23–2.57 Å; Nb has 4 O at 1.84–1.87 Å; V has 4 O at 1.71–1.73 Å; As has 4 O at 1.70–1.71 Å; P has 4 O at 1.55–1.56 Å.
By those neighbours, the Cs polyhedra share corners, edges and faces with one another and form a three-dimensional network; the Na polyhedra share corners with one another and form isolated groups; no two Nb share an anion; no two V share an anion; no two As share an anion; no two P share an anion. All the bonds between cations and anions together form a three-dimensional network.
Volume 21.16 Å³/atom. Energy +7.8 meV/atom above DFT's lowest, where the learned potential had +7.0 above its own lowest of these.
On the final k-mesh, 3×3×2, the largest force is 0.040 eV/Å.
The gap is 4.21 eV, and direct.
The valence top lies at k = (0.000, 0.333, 0.000) in the calculated cell's axes, and is 96% O p. Its inverse masses along x, y and z are 0.14, 0.01 and 0.03 per electron mass.
The conduction bottom lies at k = (0.000, 0.333, 0.000) in the calculated cell's axes, and is 77% V d and 17% O p. Its inverse masses along x, y and z are 0.21, 0.10 and 0.07 per electron mass.
The relaxation and the bands in r²SCAN+rVV10 took 5544 s on 60 CPU cores (Intel(R) Xeon(R) Processor).
In our DFT code, on that code's own k-mesh, r²SCAN without rVV10 gives a gap of 4.21 eV and the hybrid with 34.3% exact exchange 7.26 eV. That share is 1/ε∞, with ε∞ = 2.91 from r²SCAN's linear response for F2-5, since this one's own ε∞ wasn't calculated. Adding the shift gives 7.26 eV.

S236, an ordered state, has 48 atoms in the cell that was calculated.
Relaxed:
P1; a 8.491, b 8.579, c 14.526, α 106.8, β 90.6, γ 90.9
Cs 0.508 0.596 0.178
Cs 0.529 0.088 0.139
Cs 0.811 0.309 0.003
Cs 0.217 0.390 0.322
Cs 0.494 0.909 0.839
Cs 0.992 0.731 0.501
Cs 0.495 0.411 0.838
Cs 0.799 0.531 0.677
Cs 0.198 0.685 0.009
Cs 0.006 0.914 0.837
Cs 0.499 0.265 0.497
Cs 0.007 0.065 0.151
Cs 0.505 0.727 0.510
Cs 0.776 0.957 0.343
Cs 0.196 0.131 0.663
Na 0.990 0.270 0.486
Na 0.008 0.412 0.835
Na 0.956 0.577 0.209
Nb 0.744 0.077 0.667
Nb 0.249 0.907 0.321
V 0.255 0.250 0.002
V 0.751 0.741 0.001
As 0.253 0.587 0.668
P 0.738 0.437 0.330
O 0.560 0.390 0.325
O 0.124 0.085 0.376
O 0.833 0.607 0.902
O 0.233 0.050 0.999
O 0.182 0.274 0.896
O 0.756 0.622 0.341
O 0.155 0.373 0.098
O 0.815 0.399 0.418
O 0.552 0.709 0.999
O 0.452 0.298 0.011
O 0.772 0.862 0.664
O 0.450 0.558 0.673
O 0.224 0.783 0.669
O 0.784 0.936 0.995
O 0.175 0.457 0.565
O 0.832 0.716 0.106
O 0.532 0.114 0.662
O 0.165 0.550 0.764
O 0.819 0.345 0.235
O 0.440 0.926 0.386
O 0.287 0.900 0.196
O 0.844 0.121 0.563
O 0.143 0.715 0.320
O 0.828 0.211 0.781
Cs has 4 to 8 O at 2.86–3.58 Å (uncounted ones from 3.48); Na has 4 or 5 O at 2.22–2.65 Å; Nb has 4 O at 1.84–1.87 Å; V has 4 O at 1.70–1.74 Å; As has 4 O at 1.70–1.71 Å; P has 4 O at 1.55 Å.
By those neighbours, the Cs polyhedra share corners, edges and faces with one another and form a three-dimensional network; no two Na share an anion; no two Nb share an anion; no two V share an anion; no two As share an anion; no two P share an anion. All the bonds between cations and anions together form a three-dimensional network.
Volume 21.10 Å³/atom. Energy +7.9 meV/atom above DFT's lowest, where the learned potential had +7.4 above its own lowest of these.
On the final k-mesh, 3×3×2, the largest force is 0.028 eV/Å.
The gap is 4.16 eV, and direct.
The valence top lies at k = (0.000, 0.000, 0.500) in the calculated cell's axes, and is 97% O p. Its inverse masses along x, y and z are 0.03, 0.06 and 0.01 per electron mass.
The conduction bottom lies at k = (0.000, 0.000, 0.500) in the calculated cell's axes, and is 76% V d, 15% O p and 4% Cs d. Its inverse masses along x, y and z are 0.38, 0.40 and 0.06 per electron mass.
The relaxation and the bands in r²SCAN+rVV10 took 3895 s on 60 CPU cores (Intel(R) Xeon(R) Processor).
In our DFT code, on that code's own k-mesh, r²SCAN without rVV10 gives a gap of 4.18 eV and the hybrid with 34.3% exact exchange 7.30 eV. That share is 1/ε∞, with ε∞ = 2.91 from r²SCAN's linear response for F2-5, since this one's own ε∞ wasn't calculated. Adding the shift gives 7.28 eV.

S243, an ordered state, has 48 atoms in the cell that was calculated.
Relaxed:
P1; a 8.455, b 8.532, c 14.651, α 106.9, β 90.2, γ 90.6
Cs 0.266 0.008 0.511
Cs 0.753 0.168 0.838
Cs 0.221 0.189 0.857
Cs 0.243 0.835 0.160
Cs 0.551 0.739 0.326
Cs 0.543 0.353 0.675
Cs 0.540 0.952 0.997
Cs 0.716 0.499 0.481
Cs 0.239 0.670 0.833
Cs 0.242 0.323 0.157
Cs 0.230 0.452 0.472
Cs 0.738 0.330 0.161
Cs 0.934 0.111 0.331
Cs 0.986 0.784 0.652
Cs 0.937 0.558 0.999
Na 0.746 0.839 0.156
Na 0.786 0.051 0.535
Na 0.763 0.662 0.820
Nb 0.510 0.841 0.680
Nb 0.999 0.671 0.333
V 0.491 0.164 0.326
V 0.491 0.504 0.998
As 0.011 0.312 0.667
P 0.991 0.001 0.999
O 0.506 0.362 0.321
O 0.590 0.992 0.624
O 0.569 0.633 0.102
O 0.588 0.146 0.426
O 0.660 0.684 0.682
O 0.520 0.306 0.998
O 0.460 0.944 0.805
O 0.914 0.879 0.909
O 0.294 0.117 0.331
O 0.330 0.745 0.615
O 0.172 0.974 0.999
O 0.574 0.035 0.225
O 0.904 0.814 0.439
O 0.923 0.315 0.562
O 0.960 0.180 0.000
O 0.960 0.456 0.331
O 0.986 0.118 0.673
O 0.917 0.970 0.089
O 0.206 0.357 0.665
O 0.291 0.534 0.995
O 0.918 0.704 0.222
O 0.927 0.446 0.764
O 0.582 0.542 0.900
O 0.215 0.704 0.337
Cs has 4 to 8 O at 2.78–3.55 Å (uncounted ones from 3.44); Na has 4 or 5 O at 2.21–2.60 Å; Nb has 4 O at 1.84–1.87 Å; V has 4 O at 1.71–1.73 Å; As has 4 O at 1.70–1.71 Å; P has 4 O at 1.55–1.56 Å.
By those neighbours, the Cs polyhedra share corners, edges and faces with one another and form a three-dimensional network; no two Na share an anion; no two Nb share an anion; no two V share an anion; no two As share an anion; no two P share an anion. All the bonds between cations and anions together form a three-dimensional network.
Volume 21.07 Å³/atom. Energy +8.0 meV/atom above DFT's lowest, where the learned potential had +7.6 above its own lowest of these.
On the final k-mesh, 3×3×2, the largest force is 0.021 eV/Å.
The gap is 4.16 eV, and direct to within 0.005 eV.
The valence top lies at k = (0.000, 0.000, 0.500) in the calculated cell's axes, and is 96% O p. Its inverse masses along x, y and z are 0.07, 0.04 and 0.02 per electron mass.
The conduction bottom lies at k = (0.000, 0.000, 0.000) in the calculated cell's axes, and is 77% V d, 16% O p and 4% Cs d. Its inverse masses along x, y and z are 0.26, 0.28 and 0.01 per electron mass.
The relaxation and the bands in r²SCAN+rVV10 took 4516 s on 60 CPU cores (Intel(R) Xeon(R) Processor), not counting earlier runs of it.
In our DFT code, on that code's own k-mesh, r²SCAN without rVV10 gives a gap of 4.18 eV and the hybrid with 34.3% exact exchange 7.31 eV. That share is 1/ε∞, with ε∞ = 2.91 from r²SCAN's linear response for F2-5, since this one's own ε∞ wasn't calculated. Adding the shift gives 7.29 eV.

S256, an ordered state, has 48 atoms in the cell that was calculated.
Relaxed:
P1; a 8.616, b 8.833, c 14.044, α 88.6, β 73.4, γ 89.0
Cs 0.556 0.446 0.806
Cs 0.423 0.002 0.150
Cs 0.729 0.292 0.996
Cs 0.956 0.661 0.709
Cs 0.620 0.003 0.807
Cs 0.921 0.499 0.179
Cs 0.765 0.984 0.513
Cs 0.392 0.496 0.177
Cs 0.130 0.227 0.362
Cs 0.278 0.756 0.977
Cs 0.906 0.023 0.170
Cs 0.088 0.036 0.840
Cs 0.779 0.498 0.482
Cs 0.379 0.266 0.611
Cs 0.541 0.767 0.343
Na 0.238 0.952 0.513
Na 0.111 0.469 0.883
Na 0.248 0.538 0.471
Nb 0.757 0.754 0.996
Nb 0.406 0.747 0.664
V 0.944 0.258 0.655
V 0.577 0.242 0.347
As 0.077 0.758 0.318
P 0.223 0.265 0.021
O 0.056 0.387 0.571
O 0.335 0.719 0.552
O 0.342 0.143 0.962
O 0.961 0.666 0.956
O 0.639 0.690 0.913
O 0.752 0.254 0.643
O 0.661 0.703 0.128
O 0.032 0.081 0.632
O 0.191 0.239 0.134
O 0.767 0.964 0.983
O 0.769 0.231 0.359
O 0.121 0.580 0.354
O 0.874 0.776 0.341
O 0.059 0.260 0.995
O 0.148 0.890 0.380
O 0.292 0.426 0.990
O 0.487 0.412 0.393
O 0.164 0.776 0.194
O 0.935 0.315 0.773
O 0.281 0.627 0.767
O 0.386 0.951 0.691
O 0.462 0.097 0.415
O 0.621 0.696 0.646
O 0.592 0.233 0.223
Cs has 4 to 10 O at 2.84–3.62 Å (uncounted ones from 3.44); Na has 4 O at 2.24–2.47 Å; Nb has 4 O at 1.85–1.86 Å; V has 4 O at 1.71–1.73 Å; As has 4 O at 1.70 Å; P has 4 O at 1.55–1.56 Å.
By those neighbours, the Cs polyhedra share corners, edges and faces with one another and form a three-dimensional network; the Na polyhedra share corners with one another and form isolated groups; no two Nb share an anion; no two V share an anion; no two As share an anion; no two P share an anion. All the bonds between cations and anions together form a three-dimensional network.
Volume 21.33 Å³/atom. Energy +10.0 meV/atom above DFT's lowest, where the learned potential had +7.8 above its own lowest of these.
On the final k-mesh, 3×3×2, the largest force is 0.015 eV/Å.
The gap is 4.13 eV, and direct.
The valence top lies at k = (0.000, 0.000, 0.000) in the calculated cell's axes, and is 96% O p. Its inverse masses along x, y and z are 0.06, 0.30 and 0.00 per electron mass.
The conduction bottom lies at k = (0.000, 0.000, 0.000) in the calculated cell's axes, and is 72% V d, 15% O p, 5% Cs s and 3% Cs d. Its inverse masses along x, y and z are 0.35, 0.47 and 0.08 per electron mass.
The relaxation and the bands in r²SCAN+rVV10 took 52.78 CPU core-hours.
In our DFT code, on that code's own k-mesh, r²SCAN without rVV10 gives a gap of 4.15 eV and the hybrid with 34.3% exact exchange 7.19 eV. That share is 1/ε∞, with ε∞ = 2.91 from r²SCAN's linear response for F2-5, since this one's own ε∞ wasn't calculated. Adding the shift gives 7.17 eV.

S267, an ordered state, has 48 atoms in the cell that was calculated.
Relaxed:
P1; a 8.536, b 8.546, c 14.511, α 89.9, β 73.0, γ 89.1
Cs 0.582 0.501 0.832
Cs 0.106 0.515 0.842
Cs 0.702 0.195 0.992
Cs 0.880 0.797 0.678
Cs 0.918 0.488 0.172
Cs 0.747 0.983 0.482
Cs 0.417 0.486 0.172
Cs 0.128 0.197 0.359
Cs 0.297 0.800 0.015
Cs 0.916 0.008 0.169
Cs 0.240 0.518 0.515
Cs 0.103 0.013 0.830
Cs 0.746 0.523 0.474
Cs 0.457 0.231 0.655
Cs 0.521 0.800 0.329
Na 0.259 0.967 0.535
Na 0.415 0.012 0.170
Na 0.565 0.999 0.821
Nb 0.924 0.260 0.663
Nb 0.753 0.745 0.000
V 0.088 0.749 0.334
V 0.580 0.250 0.337
As 0.244 0.258 0.000
P 0.404 0.750 0.654
O 0.930 0.468 0.696
O 0.468 0.786 0.545
O 0.371 0.179 0.896
O 0.969 0.790 0.990
O 0.729 0.531 0.003
O 0.858 0.251 0.554
O 0.618 0.834 0.112
O 0.131 0.166 0.639
O 0.280 0.167 0.097
O 0.691 0.824 0.895
O 0.781 0.227 0.334
O 0.123 0.552 0.338
O 0.894 0.775 0.324
O 0.046 0.234 0.002
O 0.106 0.836 0.438
O 0.280 0.453 0.004
O 0.533 0.446 0.347
O 0.225 0.829 0.235
O 0.775 0.159 0.765
O 0.445 0.577 0.671
O 0.215 0.774 0.683
O 0.455 0.148 0.433
O 0.481 0.862 0.712
O 0.557 0.181 0.230
Cs has 4 to 8 O at 2.81–3.63 Å (uncounted ones from 3.46); Na has 4 or 5 O at 2.21–2.65 Å; Nb has 4 O at 1.84–1.86 Å; V has 4 O at 1.71–1.74 Å; As has 4 O at 1.70–1.71 Å; P has 4 O at 1.55–1.56 Å.
By those neighbours, the Cs polyhedra share corners, edges and faces with one another and form a three-dimensional network; no two Na share an anion; no two Nb share an anion; no two V share an anion; no two As share an anion; no two P share an anion. All the bonds between cations and anions together form a three-dimensional network.
Volume 21.08 Å³/atom. Energy +8.5 meV/atom above DFT's lowest, where the learned potential had +8.0 above its own lowest of these.
On the final k-mesh, 3×3×2, the largest force is 0.033 eV/Å.
The gap is 4.15 eV, and direct.
The valence top lies at k = (0.000, 0.000, 0.500) in the calculated cell's axes, and is 96% O p. Its inverse masses along x, y and z are 0.14, 0.20 and 0.01 per electron mass.
The conduction bottom lies at k = (0.000, 0.000, 0.500) in the calculated cell's axes, and is 76% V d, 15% O p and 4% Cs d. Its inverse masses along x, y and z are 0.40, 0.39 and 0.04 per electron mass.
The relaxation and the bands in r²SCAN+rVV10 took 4986 s on 60 CPU cores (AMD EPYC).
In our DFT code, on that code's own k-mesh, r²SCAN without rVV10 gives a gap of 4.17 eV and the hybrid with 34.3% exact exchange 7.25 eV. That share is 1/ε∞, with ε∞ = 2.91 from r²SCAN's linear response for F2-5, since this one's own ε∞ wasn't calculated. Adding the shift gives 7.23 eV.

S286, an ordered state, has 48 atoms in the cell that was calculated.
Relaxed:
P1; a 8.667, b 8.670, c 14.087, α 73.6, β 88.7, γ 89.0
Cs 0.264 0.522 0.519
Cs 0.770 0.321 0.812
Cs 0.757 0.638 0.187
Cs 0.772 0.472 0.521
Cs 0.237 0.303 0.844
Cs 0.232 0.676 0.162
Cs 0.460 0.351 0.342
Cs 0.454 0.698 0.718
Cs 0.541 0.954 0.973
Cs 0.732 0.985 0.495
Cs 0.254 0.159 0.149
Cs 0.740 0.176 0.158
Cs 0.989 0.840 0.337
Cs 0.069 0.099 0.632
Cs 0.981 0.529 0.982
Na 0.187 0.849 0.872
Na 0.283 0.981 0.453
Na 0.806 0.836 0.808
Nb 0.492 0.138 0.673
Nb 0.500 0.506 0.986
V 0.995 0.328 0.329
V 0.993 0.679 0.668
As 0.492 0.857 0.312
P 0.006 0.002 0.004
O 0.506 0.037 0.335
O 0.487 0.352 0.673
O 0.508 0.476 0.122
O 0.628 0.725 0.374
O 0.694 0.063 0.696
O 0.515 0.305 0.965
O 0.360 0.023 0.772
O 0.925 0.935 0.927
O 0.311 0.793 0.350
O 0.421 0.115 0.554
O 0.183 0.978 0.994
O 0.512 0.882 0.188
O 0.055 0.485 0.370
O 0.796 0.697 0.665
O 0.969 0.184 0.985
O 0.096 0.155 0.383
O 0.039 0.481 0.678
O 0.954 0.913 0.112
O 0.077 0.799 0.561
O 0.314 0.603 0.940
O 0.802 0.303 0.356
O 0.052 0.741 0.766
O 0.660 0.634 0.917
O 0.021 0.378 0.202
Cs has 4 to 9 O at 2.77–3.56 Å (uncounted ones from 3.57); Na has 5 O at 2.24–2.64 Å; Nb has 4 O at 1.85–1.86 Å; V has 4 O at 1.71–1.73 Å; As has 4 O at 1.69–1.70 Å; P has 4 O at 1.55–1.56 Å.
By those neighbours, the Cs polyhedra share corners, edges and faces with one another and form a three-dimensional network; the Na polyhedra share edges with one another and form isolated groups; no two Nb share an anion; no two V share an anion; no two As share an anion; no two P share an anion. All the bonds between cations and anions together form a three-dimensional network.
Volume 21.15 Å³/atom. Energy +9.6 meV/atom above DFT's lowest, where the learned potential had +8.2 above its own lowest of these.
On the final k-mesh, 3×3×2, the largest force is 0.028 eV/Å.
The gap is 4.03 eV, and direct.
The valence top lies at k = (0.000, 0.000, 0.000) in the calculated cell's axes, and is 96% O p. Its inverse masses along x, y and z are 0.01, 0.14 and 0.01 per electron mass.
The conduction bottom lies at k = (0.000, 0.000, 0.000) in the calculated cell's axes, and is 64% V d, 15% O p, 10% Cs s and 4% Cs d. Its inverse masses along x, y and z are 0.54, 0.72 and 0.33 per electron mass.
The relaxation and the bands in r²SCAN+rVV10 took 4812 s on 60 CPU cores (AMD EPYC).
In our DFT code, on that code's own k-mesh, r²SCAN without rVV10 gives a gap of 4.06 eV and the hybrid with 34.3% exact exchange 7.05 eV. That share is 1/ε∞, with ε∞ = 2.91 from r²SCAN's linear response for F2-5, since this one's own ε∞ wasn't calculated. Adding the shift gives 7.02 eV.

S296, an ordered state, has 48 atoms in the cell that was calculated.
Relaxed:
P1; a 8.595, b 10.431, c 12.709, α 76.7, β 90.0, γ 65.9
Cs 0.917 0.203 0.843
Cs 0.565 0.906 0.673
Cs 0.328 0.861 0.912
Cs 0.941 0.578 0.785
Cs 0.719 0.573 0.514
Cs 0.578 0.910 0.178
Cs 0.227 0.564 0.020
Cs 0.955 0.524 0.258
Cs 0.685 0.287 0.087
Cs 0.414 0.216 0.843
Cs 0.412 0.221 0.351
Cs 0.240 0.545 0.530
Cs 0.738 0.187 0.579
Cs 0.245 0.931 0.451
Cs 0.053 0.889 0.189
Na 0.732 0.620 0.997
Na 0.899 0.225 0.347
Na 0.109 0.834 0.709
Nb 0.157 0.229 0.094
Nb 0.480 0.571 0.265
V 0.825 0.885 0.439
V 0.152 0.223 0.600
As 0.472 0.556 0.758
P 0.817 0.882 0.949
O 0.581 0.409 0.708
O 0.953 0.868 0.867
O 0.888 0.753 0.052
O 0.617 0.909 0.449
O 0.414 0.711 0.656
O 0.049 0.357 0.664
O 0.656 0.876 0.898
O 0.592 0.557 0.864
O 0.195 0.080 0.028
O 0.550 0.611 0.127
O 0.647 0.404 0.356
O 0.282 0.556 0.795
O 0.983 0.401 0.014
O 0.764 0.026 0.984
O 0.282 0.543 0.254
O 0.360 0.249 0.105
O 0.924 0.743 0.381
O 0.357 0.208 0.588
O 0.153 0.061 0.675
O 0.095 0.180 0.232
O 0.826 0.040 0.357
O 0.434 0.724 0.326
O 0.046 0.269 0.473
O 0.927 0.846 0.568
Cs has 5 to 8 O at 2.84–3.53 Å (uncounted ones from 3.46); Na has 4 or 5 O at 2.21–2.62 Å; Nb has 4 O at 1.84–1.87 Å; V has 4 O at 1.70–1.74 Å; As has 4 O at 1.70 Å; P has 4 O at 1.55–1.56 Å.
By those neighbours, the Cs polyhedra share corners, edges and faces with one another and form a three-dimensional network; no two Na share an anion; no two Nb share an anion; no two V share an anion; no two As share an anion; no two P share an anion. All the bonds between cations and anions together form a three-dimensional network.
Volume 20.97 Å³/atom. Energy +8.8 meV/atom above DFT's lowest, where the learned potential had +8.3 above its own lowest of these.
On the final k-mesh, 3×3×2, the largest force is 0.048 eV/Å.
The gap is 4.19 eV, and direct.
The valence top lies at k = (0.000, 0.333, 0.000) in the calculated cell's axes, and is 96% O p and 3% Cs p. Its inverse masses along x, y and z are 0.43, 0.01 and 0.01 per electron mass.
The conduction bottom lies at k = (0.000, 0.333, 0.000) in the calculated cell's axes, and is 76% V d, 16% O p and 3% Cs d. Its inverse masses along x, y and z are 0.27, 0.12 and 0.02 per electron mass.
The relaxation and the bands in r²SCAN+rVV10 took 4015 s on 60 CPU cores (Intel(R) Xeon(R) Processor).
In our DFT code, on that code's own k-mesh, r²SCAN without rVV10 gives a gap of 4.20 eV and the hybrid with 34.3% exact exchange 7.34 eV. That share is 1/ε∞, with ε∞ = 2.91 from r²SCAN's linear response for F2-5, since this one's own ε∞ wasn't calculated. Adding the shift gives 7.33 eV.

S321, an ordered state, has 48 atoms in the cell that was calculated.
Relaxed:
P1; a 8.498, b 8.545, c 14.578, α 73.4, β 89.3, γ 90.0
Cs 0.244 0.505 0.478
Cs 0.749 0.659 0.173
Cs 0.750 0.498 0.496
Cs 0.272 0.337 0.818
Cs 0.240 0.653 0.178
Cs 0.539 0.286 0.328
Cs 0.552 0.680 0.662
Cs 0.548 0.060 0.019
Cs 0.259 0.807 0.859
Cs 0.236 0.169 0.173
Cs 0.246 0.002 0.500
Cs 0.719 0.839 0.857
Cs 0.936 0.889 0.344
Cs 0.974 0.122 0.676
Cs 0.944 0.453 0.988
Na 0.748 0.346 0.803
Na 0.735 0.018 0.513
Na 0.757 0.170 0.177
Nb 0.001 0.001 0.002
Nb 0.009 0.658 0.670
V 0.491 0.836 0.335
V 0.497 0.493 0.004
As 0.503 0.167 0.647
P 0.992 0.336 0.337
O 0.574 0.968 0.233
O 0.565 0.305 0.702
O 0.583 0.358 0.101
O 0.571 0.873 0.435
O 0.635 0.012 0.663
O 0.588 0.481 0.899
O 0.322 0.098 0.690
O 0.890 0.135 0.900
O 0.291 0.863 0.335
O 0.496 0.251 0.526
O 0.214 0.046 0.990
O 0.525 0.638 0.334
O 0.912 0.219 0.428
O 0.974 0.704 0.785
O 0.927 0.026 0.117
O 0.916 0.307 0.246
O 0.930 0.451 0.682
O 0.975 0.785 0.005
O 0.914 0.809 0.568
O 0.301 0.450 0.001
O 0.968 0.516 0.336
O 0.223 0.660 0.648
O 0.514 0.686 0.015
O 0.171 0.302 0.336
Cs has 4 to 8 O at 2.79–3.69 Å (uncounted ones from 3.40); Na has 4 O at 2.22–2.45 Å; Nb has 4 O at 1.84–1.87 Å; V has 4 O at 1.71–1.74 Å; As has 4 O at 1.70 Å; P has 4 O at 1.55–1.56 Å.
By those neighbours, the Cs polyhedra share corners, edges and faces with one another and form a three-dimensional network; no two Na share an anion; no two Nb share an anion; no two V share an anion; no two As share an anion; no two P share an anion. All the bonds between cations and anions together form a three-dimensional network.
Volume 21.13 Å³/atom. Energy +9.7 meV/atom above DFT's lowest, where the learned potential had +8.6 above its own lowest of these.
On the final k-mesh, 3×3×2, the largest force is 0.039 eV/Å.
The gap is 4.14 eV, and direct to within 0.005 eV.
The valence top lies at k = (0.000, 0.000, 0.500) in the calculated cell's axes, and is 96% O p. Its inverse masses along x, y and z are 0.04, 0.01 and 0.01 per electron mass.
The conduction bottom lies at k = (0.000, 0.000, 0.000) in the calculated cell's axes, and is 76% V d, 16% O p and 4% Cs d. Its inverse masses along x, y and z are 0.30, 0.35 and 0.02 per electron mass.
The relaxation and the bands in r²SCAN+rVV10 took 2587 s on 60 CPU cores (Intel(R) Xeon(R) Processor).
In our DFT code, on that code's own k-mesh, r²SCAN without rVV10 gives a gap of 4.16 eV and the hybrid with 34.3% exact exchange 7.30 eV. That share is 1/ε∞, with ε∞ = 2.91 from r²SCAN's linear response for F2-5, since this one's own ε∞ wasn't calculated. Adding the shift gives 7.28 eV.

S328, an ordered state of polymorph S296, has 48 atoms in the cell that was calculated.
Relaxed:
P1; a 8.578, b 10.434, c 12.709, α 76.8, β 89.9, γ 66.0
Cs 0.136 0.758 0.149
Cs 0.453 0.106 0.325
Cs 0.175 0.122 0.095
Cs 0.544 0.412 0.217
Cs 0.282 0.439 0.489
Cs 0.467 0.102 0.831
Cs 0.809 0.449 0.980
Cs 0.477 0.477 0.751
Cs 0.957 0.743 0.877
Cs 0.640 0.768 0.157
Cs 0.636 0.769 0.645
Cs 0.794 0.464 0.477
Cs 0.919 0.830 0.399
Cs 0.179 0.072 0.558
Cs 0.945 0.127 0.815
Na 0.331 0.387 0.011
Na 0.130 0.770 0.644
Na 0.954 0.169 0.300
Nb 0.385 0.771 0.903
Nb 0.705 0.118 0.566
V 0.051 0.437 0.737
V 0.378 0.778 0.395
As 0.701 0.111 0.058
P 0.037 0.433 0.253
O 0.994 0.573 0.291
O 0.823 0.112 0.163
O 0.651 0.260 0.953
O 0.508 0.090 0.558
O 0.114 0.300 0.352
O 0.412 0.644 0.330
O 0.507 0.121 0.097
O 0.164 0.420 0.164
O 0.270 0.918 0.969
O 0.157 0.403 0.863
O 0.049 0.591 0.649
O 0.869 0.431 0.209
O 0.386 0.598 0.986
O 0.803 0.959 0.013
O 0.844 0.460 0.751
O 0.606 0.756 0.891
O 0.664 0.269 0.629
O 0.567 0.797 0.405
O 0.215 0.939 0.324
O 0.276 0.815 0.765
O 0.876 0.950 0.651
O 0.149 0.292 0.682
O 0.322 0.727 0.523
O 0.769 0.161 0.426
Cs has 4 to 9 O at 2.81–3.67 Å (uncounted ones from 3.38); Na has 4 or 5 O at 2.23–2.71 Å; Nb has 4 O at 1.84–1.87 Å; V has 4 O at 1.70–1.74 Å; As has 4 O at 1.70 Å; P has 4 O at 1.55–1.56 Å.
By those neighbours, the Cs polyhedra share corners, edges and faces with one another and form a three-dimensional network; no two Na share an anion; no two Nb share an anion; no two V share an anion; no two As share an anion; no two P share an anion. All the bonds between cations and anions together form a three-dimensional network.
Volume 20.96 Å³/atom. Energy +8.9 meV/atom above DFT's lowest, where the learned potential had +8.7 above its own lowest of these.
On the final k-mesh, 3×3×2, the largest force is 0.048 eV/Å.
The gap is 4.20 eV, and direct.
The valence top lies at k = (0.000, 0.333, 0.000) in the calculated cell's axes, and is 96% O p and 3% Cs p. Its inverse masses along x, y and z are 0.35, 0.01 and 0.06 per electron mass.
The conduction bottom lies at k = (0.000, 0.333, 0.000) in the calculated cell's axes, and is 77% V d, 17% O p and 3% Cs d. Its inverse masses along x, y and z are 0.25, 0.01 and 0.02 per electron mass.
The relaxation and the bands in r²SCAN+rVV10 took 3772 s on 60 CPU cores (AMD EPYC).
In our DFT code, on that code's own k-mesh, r²SCAN without rVV10 gives a gap of 4.21 eV and the hybrid with 34.3% exact exchange 7.36 eV. That share is 1/ε∞, with ε∞ = 2.91 from r²SCAN's linear response for F2-5, since this one's own ε∞ wasn't calculated. Adding the shift gives 7.35 eV.

S599, an ordered state, has 48 atoms in the cell that was calculated.
Relaxed:
P1; a 8.576, b 10.460, c 12.715, α 102.5, β 90.2, γ 114.1
Cs 0.812 0.407 0.667
Cs 0.969 0.377 0.933
Cs 0.468 0.115 0.055
Cs 0.004 0.764 0.002
Cs 0.485 0.726 0.988
Cs 0.763 0.709 0.259
Cs 0.478 0.732 0.498
Cs 0.029 0.451 0.408
Cs 0.648 0.077 0.312
Cs 0.316 0.409 0.162
Cs 0.151 0.100 0.327
Cs 0.394 0.048 0.595
Cs 0.162 0.116 0.844
Cs 0.792 0.773 0.743
Cs 0.348 0.425 0.677
Na 0.813 0.412 0.163
Na 0.595 0.024 0.813
Na 0.994 0.769 0.521
Nb 0.236 0.752 0.248
Nb 0.898 0.067 0.568
V 0.895 0.074 0.075
V 0.569 0.415 0.419
As 0.252 0.738 0.756
P 0.576 0.413 0.917
O 0.890 0.228 0.156
O 0.147 0.601 0.818
O 0.564 0.266 0.847
O 0.680 0.536 0.862
O 0.665 0.441 0.031
O 0.393 0.408 0.927
O 0.790 0.035 0.948
O 0.285 0.899 0.841
O 0.379 0.429 0.402
O 0.799 0.933 0.134
O 0.288 0.908 0.187
O 0.163 0.791 0.385
O 0.430 0.720 0.260
O 0.068 0.590 0.157
O 0.638 0.378 0.294
O 0.104 0.100 0.065
O 0.141 0.707 0.636
O 0.535 0.276 0.479
O 0.014 0.252 0.547
O 0.736 0.063 0.665
O 0.044 0.998 0.618
O 0.795 0.944 0.436
O 0.453 0.749 0.737
O 0.722 0.574 0.499
Cs has 4 to 8 O at 2.81–3.53 Å (uncounted ones from 3.42); Na has 4 or 5 O at 2.23–2.60 Å; Nb has 4 O at 1.83–1.86 Å; V has 4 O at 1.70–1.73 Å; As has 4 O at 1.70–1.71 Å; P has 4 O at 1.55–1.56 Å.
By those neighbours, the Cs polyhedra share corners, edges and faces with one another and form a three-dimensional network; no two Na share an anion; no two Nb share an anion; no two V share an anion; no two As share an anion; no two P share an anion. All the bonds between cations and anions together form a three-dimensional network.
Volume 21.06 Å³/atom. Energy +11.8 meV/atom above DFT's lowest, where the learned potential had +11.7 above its own lowest of these.
On the final k-mesh, 3×3×2, the largest force is 0.021 eV/Å.
The gap is 4.22 eV, and direct to within 0.005 eV.
The valence top lies at k = (0.333, 0.333, 0.000) in the calculated cell's axes, and is 96% O p. Its inverse masses along x, y and z are 0.03, 0.02 and 0.06 per electron mass.
The conduction bottom lies at k = (0.000, 0.333, 0.500) in the calculated cell's axes, and is 76% V d, 17% O p and 3% Cs d. Its inverse masses along x, y and z are 0.25, 0.05 and 0.01 per electron mass.
The relaxation and the bands in r²SCAN+rVV10 took 50.62 CPU core-hours.
In our DFT code, on that code's own k-mesh, r²SCAN without rVV10 gives a gap of 4.23 eV and the hybrid with 34.3% exact exchange 7.31 eV. That share is 1/ε∞, with ε∞ = 2.91 from r²SCAN's linear response for F2-5, since this one's own ε∞ wasn't calculated. Adding the shift gives 7.30 eV.
